# The electronic structure of Mg2SbP3O12, state by state

The nominal charges in Mg2SbP3O12 are Mg +2, Sb +5, P +5 and O -2. A search with a learned interatomic potential found its low states, of which a few were chosen to stand for the rest. The states were relaxed in DFT (VASP 6.6.1, r²SCAN+rVV10, PAW, a cutoff of 600 eV, no spin-orbit coupling and no U), keeping their symmetry. They were picked by the potential's energies, as the lowest states of the close polymorphs and of some unlike ones, with samples of the orderings, so some low states are left out. The relaxations used a coarser k-mesh than the final energies and bands. A structure is given by its space group, its conventional cell in Å and degrees, and one atom of each site, with its Wyckoff position and fractional coordinates. Wave vectors and meshes refer to the primitive cell that was calculated, which isn't always the one printed. An atom's neighbours are those within 1.2 times the distance of its nearest, with each distance scaled by the two atoms' covalent radii, and any within the sum of those radii.

F1-1, one ordering of polymorph F1, has 36 atoms in the cell that was calculated.
Its relaxation, from the learned potential's structure, with the volume in Å³/atom, the pressure in GPa, the largest force in eV/Å and the energy in meV/atom above the last step's:
11.006 +2.11 0.382 +2.15
10.787 +3.73 0.384 +2.92
10.975 +0.08 0.038 0.00
Relaxed:
P-1; a 7.808, b 7.909, c 8.305, α 114.5, β 90.9, γ 118.5
Mg 2i 0.661 0.319 0.342
Mg 1a 0.000 0.000 0.000
Mg 1f 0.500 0.000 0.500
Sb 2i 0.834 0.668 0.170
P 2i 0.926 0.157 0.422
P 2i 0.401 0.504 0.253
P 2i 0.270 0.835 0.088
O 2i 0.132 0.320 0.585
O 2i 0.968 0.992 0.259
O 2i 0.209 0.346 0.076
O 2i 0.361 0.662 0.403
O 2i 0.900 0.292 0.354
O 2i 0.440 0.366 0.305
O 2i 0.765 0.025 0.488
O 2i 0.572 0.636 0.180
O 2i 0.462 0.983 0.242
O 2i 0.292 0.655 0.923
O 2i 0.219 0.951 0.013
O 2i 0.093 0.694 0.151
Mg has 6 O at 1.93–2.31 Å; Sb has 6 O at 1.95–2.02 Å; P has 4 O at 1.48–1.61 Å.
By those neighbours, the Mg polyhedra share edges with one another and form isolated groups; no two Sb share an anion; no two P share an anion. All the bonds between cations and anions together form a three-dimensional network.

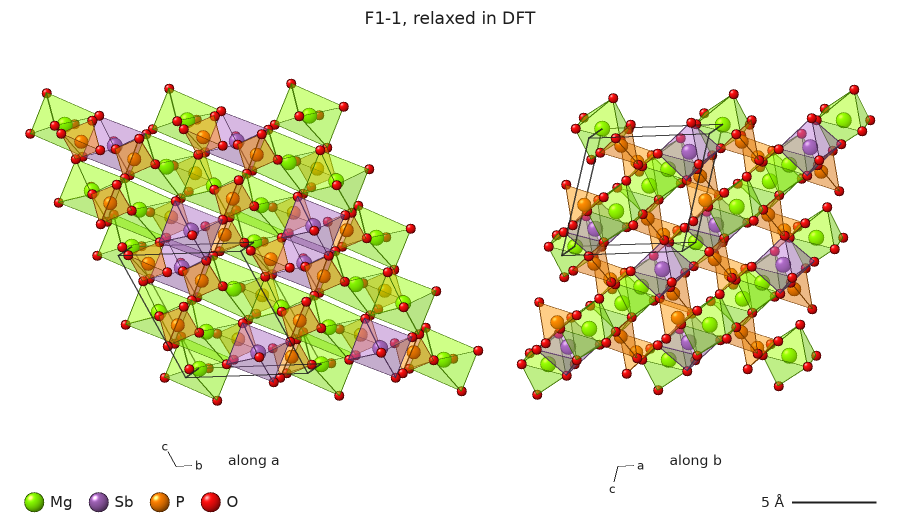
F1-1, relaxed in DFT, seen along a (left) and along b (right), with its conventional cell outlined. Polyhedra are drawn round Mg, Sb and P.

Volume 10.97 Å³/atom. Energy 0.0 meV/atom above DFT's lowest, where the learned potential had 0.0 above its own lowest of these.
On the final k-mesh, 4×4×3, the largest force is 0.037 eV/Å.
The gap is 3.07 eV, and the smallest direct one 3.15 eV.
The valence top lies at k = (0.000, 0.500, 0.000) in the calculated cell's axes, and is 99% O p. Its inverse masses along x, y and z are 0.20, 0.44 and 0.81 per electron mass.
The conduction bottom lies at k = (0.000, 0.000, 0.000) in the calculated cell's axes, and is 37% Sb s, 36% O p, 18% O s and 3% P s. Its inverse masses along x, y and z are 1.09, 1.07 and 1.27 per electron mass.
The relaxation and the bands in r²SCAN+rVV10 took 1925 s on 16 CPU cores (Intel(R) Xeon(R) Processor).
In our DFT code, on that code's own k-mesh, r²SCAN without rVV10 gives a gap of 3.15 eV and the hybrid with 34.4% exact exchange 6.39 eV. That share is 1/ε∞, with ε∞ = 2.91 from r²SCAN's linear response for this state. Adding the shift gives 6.32 eV.
The density of states per eV and atom, smeared by 0.1 eV, against the energy in eV from the valence top. An orbital's share counts only what lies in the atoms' spheres. Energies with no states are left out. Columns: total, O p, Sb s, Sb p.
-8.0: 0.07 0.03 0.00 0.00
-7.8: 0.11 0.05 0.00 0.01
-7.6: 0.10 0.05 0.00 0.01
-7.4: 0.08 0.04 0.00 0.01
-7.2: 0.18 0.09 0.00 0.01
-7.0: 0.24 0.13 0.00 0.02
-6.8: 0.19 0.10 0.00 0.01
-6.6: 0.22 0.12 0.00 0.01
-6.4: 0.33 0.18 0.00 0.01
-6.2: 0.35 0.19 0.00 0.01
-6.0: 0.36 0.20 0.00 0.00
-5.8: 0.44 0.24 0.00 0.00
-5.6: 0.48 0.26 0.00 0.01
-5.4: 0.57 0.31 0.00 0.01
-5.2: 0.51 0.28 0.00 0.00
-5.0: 0.53 0.30 0.00 0.00
-4.8: 0.41 0.24 0.00 0.00
-4.6: 0.29 0.17 0.00 0.01
-4.4: 0.34 0.20 0.00 0.01
-4.2: 0.41 0.25 0.00 0.01
-4.0: 0.46 0.28 0.00 0.01
-3.8: 0.46 0.29 0.00 0.01
-3.6: 0.59 0.38 0.00 0.01
-3.4: 0.65 0.43 0.00 0.00
-3.2: 0.62 0.41 0.00 0.00
-3.0: 0.58 0.39 0.00 0.00
-2.8: 0.64 0.44 0.00 0.00
-2.6: 0.71 0.50 0.00 0.00
-2.4: 0.77 0.55 0.00 0.00
-2.2: 0.75 0.54 0.00 0.00
-2.0: 0.55 0.40 0.00 0.00
-1.8: 0.31 0.22 0.00 0.00
-1.6: 0.52 0.38 0.00 0.00
-1.4: 0.51 0.38 0.00 0.00
-1.2: 0.69 0.51 0.00 0.00
-1.0: 0.80 0.60 0.00 0.00
-0.8: 0.81 0.61 0.00 0.00
-0.6: 0.73 0.55 0.00 0.00
-0.4: 0.35 0.27 0.00 0.00
-0.2: 0.28 0.22 0.00 0.00
0.0: 0.11 0.09 0.00 0.00
3.2: 0.04 0.01 0.01 0.00
3.4: 0.17 0.06 0.05 0.00
3.6: 0.09 0.03 0.03 0.00
3.8: 0.21 0.08 0.07 0.00
4.0: 0.05 0.02 0.02 0.00
7.0: 0.08 0.01 0.00 0.02
7.2: 0.18 0.02 0.00 0.04
7.4: 0.21 0.03 0.00 0.05
7.6: 0.17 0.02 0.00 0.04
7.8: 0.19 0.03 0.00 0.05
8.0: 0.19 0.03 0.00 0.04
8.2: 0.27 0.04 0.00 0.06
8.4: 0.29 0.04 0.00 0.07
8.6: 0.19 0.03 0.00 0.04
8.8: 0.15 0.02 0.00 0.02
9.0: 0.18 0.03 0.00 0.01
9.2: 0.25 0.04 0.00 0.01
9.4: 0.31 0.05 0.00 0.01
9.6: 0.35 0.06 0.00 0.01
9.8: 0.47 0.09 0.00 0.01
10.0: 0.49 0.10 0.00 0.01
10.2: 0.57 0.12 0.00 0.01
10.4: 0.57 0.12 0.00 0.01
10.6: 0.53 0.11 0.00 0.01
10.8: 0.56 0.11 0.00 0.01
11.0: 0.52 0.11 0.00 0.01
11.2: 0.50 0.10 0.00 0.01
11.4: 0.47 0.10 0.00 0.01
11.6: 0.34 0.07 0.00 0.01
11.8: 0.36 0.07 0.00 0.01
12.0: 0.39 0.08 0.00 0.01
12.2: 0.38 0.07 0.00 0.01
12.4: 0.40 0.07 0.00 0.01
12.6: 0.33 0.06 0.00 0.01
12.8: 0.19 0.04 0.00 0.01
13.0: 0.20 0.04 0.00 0.00
13.2: 0.24 0.04 0.00 0.01

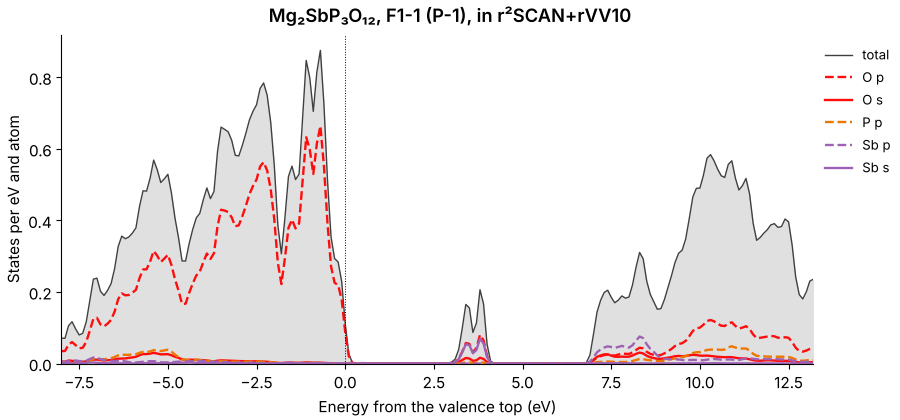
Density of states of F1-1, smeared by 0.1 eV. The gap on the k-mesh is 3.07 eV. The valence top has most weight on O p, and the conduction bottom on Sb s. No bands along a path were calculated for this cell of 36 atoms.

F1-SQS, a special quasirandom structure of polymorph F1, has 36 atoms in the cell that was calculated.
Relaxed:
C2; a 13.715, b 7.807, c 8.245, α 90.0, β 117.6, γ 90.0
Mg 4c 0.755 0.582 0.237
Mg 4c 0.917 0.583 0.080
Sb 4c 0.586 0.586 0.412
P 4c 0.827 0.236 0.156
P 4c 0.669 0.937 0.323
P 2b 0.000 0.726 0.500
P 2a 0.000 0.932 0.000
O 4c 0.754 0.106 0.015
O 4c 0.920 0.115 0.341
O 4c 0.752 0.051 0.495
O 4c 0.587 0.055 0.178
O 4c 0.769 0.332 0.242
O 4c 0.736 0.826 0.267
O 4c 0.903 0.330 0.105
O 4c 0.603 0.832 0.403
O 4c 0.921 0.621 0.339
O 4c 0.933 0.843 0.567
O 4c 0.578 0.558 0.166
O 4c 0.570 0.338 0.936
Mg has 6 O at 1.95–2.28 Å; Sb has 6 O at 1.93–2.09 Å; P has 4 O at 1.48–1.74 Å.
By those neighbours, the Mg polyhedra share edges with one another and form isolated groups; the Sb polyhedra share edges with one another and form isolated groups; no two P share an anion. All the bonds between cations and anions together form a three-dimensional network.
Volume 10.86 Å³/atom. Energy +30.9 meV/atom above DFT's lowest, where the learned potential had +35.5 above its own lowest of these.
On the final k-mesh, 4×4×3, the largest force is 0.039 eV/Å.
The gap is 2.08 eV, and the smallest direct one 2.20 eV.
The valence top lies at k = (0.000, 0.500, 0.000) in the calculated cell's axes, and is 99% O p. Its inverse masses along x, y and z are 0.39, 0.19 and 0.76 per electron mass.
The conduction bottom lies at k = (0.000, 0.000, 0.000) in the calculated cell's axes, and is 39% Sb s, 36% O p and 16% O s. Its inverse masses along x, y and z are 1.64, 1.31 and 1.02 per electron mass.
The relaxation and the bands in r²SCAN+rVV10 took 1817 s on 16 CPU cores (Intel(R) Xeon(R) Processor @ 2.80GHz).
In our DFT code, on that code's own k-mesh, r²SCAN without rVV10 gives a gap of 2.17 eV and the hybrid with 34.4% exact exchange 5.35 eV. That share is 1/ε∞, with ε∞ = 2.91 from r²SCAN's linear response for F1-1. Adding the shift gives 5.26 eV.

F2-1, one ordering of polymorph F1, has 36 atoms in the cell that was calculated.
Its relaxation, from the learned potential's structure, with the volume in Å³/atom, the pressure in GPa, the largest force in eV/Å and the energy in meV/atom above the last step's:
11.012 +2.12 0.381 +2.22
10.793 +3.73 0.395 +2.93
10.974 +0.12 0.039 0.00
Relaxed:
P-1; a 7.808, b 7.909, c 8.304, α 114.5, β 90.9, γ 118.5
Mg 1a 0.000 0.000 0.000
Mg 1f 0.500 0.000 0.500
Mg 2i 0.839 0.681 0.158
Sb 2i 0.666 0.332 0.330
P 2i 0.770 0.835 0.588
P 2i 0.901 0.504 0.753
P 2i 0.426 0.157 0.922
O 2i 0.962 0.983 0.742
O 2i 0.139 0.338 0.097
O 2i 0.467 0.991 0.759
O 2i 0.060 0.634 0.195
O 2i 0.600 0.708 0.146
O 2i 0.208 0.345 0.577
O 2i 0.709 0.346 0.576
O 2i 0.632 0.320 0.085
O 2i 0.265 0.025 0.988
O 2i 0.719 0.951 0.513
O 2i 0.593 0.694 0.651
O 2i 0.072 0.636 0.680
Mg has 6 O at 1.93–2.31 Å; Sb has 6 O at 1.95–2.02 Å; P has 4 O at 1.48–1.61 Å.
By those neighbours, the Mg polyhedra share edges with one another and form isolated groups; no two Sb share an anion; no two P share an anion. All the bonds between cations and anions together form a three-dimensional network.

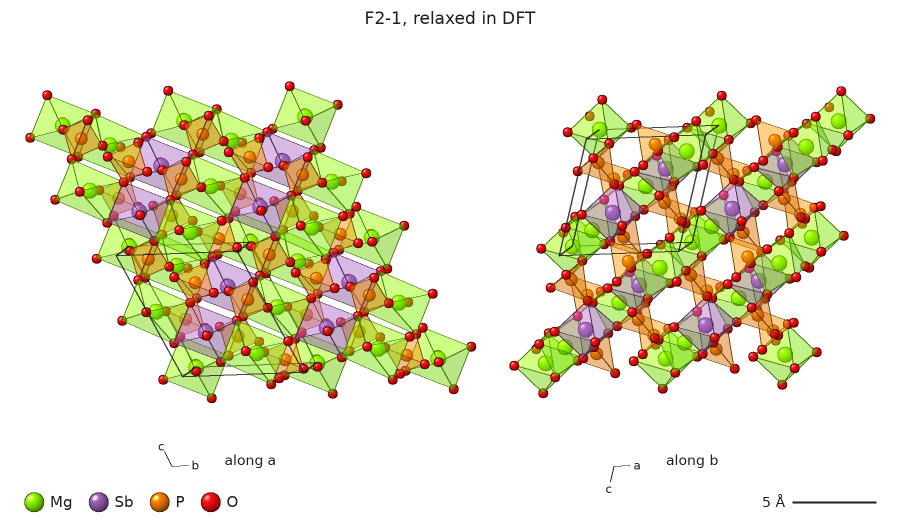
F2-1, relaxed in DFT, seen along a (left) and along b (right), with its conventional cell outlined. Polyhedra are drawn round Mg, Sb and P.

Volume 10.97 Å³/atom. Energy 0.0 meV/atom above DFT's lowest, where the learned potential had 0.0 above its own lowest of these.
On the final k-mesh, 4×4×3, the largest force is 0.037 eV/Å.
The gap is 3.07 eV, and the smallest direct one 3.15 eV.
The valence top lies at k = (0.000, 0.500, 0.000) in the calculated cell's axes, and is 99% O p. Its inverse masses along x, y and z are 0.19, 0.43 and 0.80 per electron mass.
The conduction bottom lies at k = (0.000, 0.000, 0.000) in the calculated cell's axes, and is 37% Sb s, 36% O p, 18% O s and 3% P s. Its inverse masses along x, y and z are 1.09, 1.08 and 1.27 per electron mass.
The relaxation and the bands in r²SCAN+rVV10 took 1651 s on 16 CPU cores (AMD EPYC).
In our DFT code, on that code's own k-mesh, r²SCAN without rVV10 gives a gap of 3.15 eV and the hybrid with 34.4% exact exchange 6.39 eV. That share is 1/ε∞, with ε∞ = 2.91 from r²SCAN's linear response for F1-1, since this one's own ε∞ wasn't calculated. Adding the shift gives 6.32 eV.
The bands nearest the valence top, in eV from it:
Γ: -0.80 -0.69 -0.65 -0.60 -0.48 -0.47 -0.40 -0.08 3.07 3.87 7.40 7.54 7.62 7.86 8.46 8.47
X: -0.81 -0.78 -0.74 -0.70 -0.67 -0.58 -0.20 -0.13 3.46 3.86 7.40 7.46 7.69 7.93 8.13 8.24
Y: -0.81 -0.77 -0.71 -0.67 -0.44 -0.42 -0.41 -0.23 3.43 3.72 6.99 7.43 7.77 8.23 8.46 8.48
Z: -0.81 -0.78 -0.77 -0.66 -0.60 -0.59 -0.24 -0.18 3.45 3.85 7.22 7.65 7.74 7.94 8.17 8.37
R: -0.86 -0.81 -0.72 -0.62 -0.48 -0.46 -0.41 -0.02 3.47 3.82 6.92 7.54 7.82 8.47 8.47 8.70
T: -0.79 -0.76 -0.65 -0.61 -0.60 -0.51 -0.30 -0.24 3.53 3.81 7.05 7.24 7.89 7.92 8.25 8.26
U: -0.81 -0.79 -0.73 -0.71 -0.70 -0.51 -0.38 0.00 3.40 3.84 7.37 7.42 7.96 8.09 8.57 8.59
V: -0.83 -0.77 -0.69 -0.68 -0.60 -0.52 -0.25 -0.17 3.54 3.82 7.06 7.32 7.70 7.99 8.13 8.23
0.2 of the way from Γ to X: -0.80 -0.71 -0.65 -0.61 -0.49 -0.47 -0.38 -0.08 3.11 3.87 7.37 7.58 7.63 7.86 8.41 8.50
0.4 of the way from Γ to X: -0.80 -0.74 -0.67 -0.63 -0.52 -0.51 -0.33 -0.09 3.21 3.86 7.35 7.56 7.71 7.88 8.35 8.41
0.6 of the way from Γ to X: -0.79 -0.78 -0.69 -0.66 -0.59 -0.53 -0.26 -0.10 3.33 3.86 7.36 7.51 7.73 7.95 8.21 8.31
0.8 of the way from Γ to X: -0.80 -0.78 -0.73 -0.68 -0.65 -0.56 -0.22 -0.12 3.42 3.86 7.39 7.48 7.71 7.96 8.13 8.26
0.2 of the way from Y to Γ: -0.79 -0.76 -0.72 -0.67 -0.50 -0.43 -0.34 -0.23 3.40 3.73 7.02 7.47 7.75 8.19 8.38 8.49
0.4 of the way from Y to Γ: -0.77 -0.73 -0.70 -0.67 -0.54 -0.45 -0.29 -0.21 3.31 3.77 7.10 7.55 7.72 8.10 8.25 8.54
0.6 of the way from Y to Γ: -0.76 -0.72 -0.66 -0.65 -0.55 -0.46 -0.32 -0.15 3.20 3.81 7.22 7.60 7.68 7.99 8.22 8.58
0.8 of the way from Y to Γ: -0.78 -0.70 -0.64 -0.63 -0.52 -0.45 -0.37 -0.10 3.11 3.85 7.33 7.58 7.64 7.90 8.33 8.56
0.2 of the way from Γ to Z: -0.79 -0.69 -0.66 -0.61 -0.51 -0.45 -0.39 -0.09 3.11 3.87 7.37 7.58 7.63 7.86 8.40 8.52
0.4 of the way from Γ to Z: -0.77 -0.71 -0.68 -0.61 -0.53 -0.48 -0.34 -0.11 3.21 3.86 7.31 7.62 7.69 7.86 8.36 8.49
0.6 of the way from Γ to Z: -0.77 -0.74 -0.71 -0.62 -0.56 -0.54 -0.29 -0.14 3.32 3.85 7.26 7.63 7.77 7.87 8.34 8.36
0.8 of the way from Γ to Z: -0.78 -0.77 -0.75 -0.64 -0.58 -0.58 -0.26 -0.17 3.42 3.85 7.23 7.63 7.77 7.91 8.22 8.37
0.2 of the way from R to Γ: -0.86 -0.79 -0.71 -0.62 -0.48 -0.46 -0.41 -0.02 3.43 3.83 6.96 7.54 7.84 8.46 8.47 8.51
0.4 of the way from R to Γ: -0.84 -0.75 -0.69 -0.62 -0.49 -0.46 -0.40 -0.03 3.33 3.84 7.06 7.54 7.86 8.20 8.45 8.46
0.6 of the way from R to Γ: -0.81 -0.71 -0.67 -0.61 -0.49 -0.46 -0.41 -0.05 3.21 3.85 7.19 7.55 7.87 7.93 8.43 8.46
0.8 of the way from R to Γ: -0.80 -0.70 -0.65 -0.61 -0.48 -0.46 -0.41 -0.07 3.11 3.86 7.32 7.55 7.72 7.87 8.44 8.47
0.2 of the way from Γ to T: -0.79 -0.70 -0.66 -0.60 -0.48 -0.47 -0.40 -0.09 3.12 3.86 7.36 7.53 7.67 7.86 8.40 8.49
0.4 of the way from Γ to T: -0.76 -0.73 -0.69 -0.60 -0.48 -0.48 -0.39 -0.12 3.25 3.85 7.30 7.43 7.76 7.92 8.35 8.43
0.6 of the way from Γ to T: -0.75 -0.75 -0.70 -0.61 -0.52 -0.49 -0.37 -0.16 3.39 3.83 7.26 7.26 7.80 8.01 8.30 8.33
0.8 of the way from Γ to T: -0.77 -0.76 -0.67 -0.61 -0.56 -0.50 -0.33 -0.21 3.49 3.82 7.11 7.25 7.82 8.01 8.24 8.29
0.2 of the way from U to Γ: -0.82 -0.80 -0.74 -0.69 -0.67 -0.55 -0.31 -0.03 3.39 3.82 7.29 7.51 7.98 8.09 8.48 8.61
0.4 of the way from U to Γ: -0.87 -0.81 -0.70 -0.66 -0.62 -0.57 -0.22 -0.10 3.33 3.80 7.23 7.59 7.99 8.09 8.34 8.61
0.6 of the way from U to Γ: -0.84 -0.76 -0.67 -0.64 -0.58 -0.51 -0.22 -0.14 3.23 3.82 7.23 7.62 7.92 7.99 8.27 8.62
0.8 of the way from U to Γ: -0.81 -0.71 -0.65 -0.63 -0.53 -0.46 -0.34 -0.09 3.12 3.85 7.30 7.60 7.72 7.90 8.35 8.56
0.2 of the way from Γ to V: -0.77 -0.70 -0.65 -0.60 -0.50 -0.45 -0.41 -0.07 3.12 3.87 7.38 7.53 7.63 7.88 8.38 8.52
0.4 of the way from Γ to V: -0.77 -0.72 -0.65 -0.60 -0.53 -0.48 -0.40 -0.08 3.25 3.86 7.32 7.44 7.63 7.99 8.29 8.44
0.6 of the way from Γ to V: -0.81 -0.73 -0.67 -0.61 -0.56 -0.51 -0.35 -0.10 3.39 3.84 7.24 7.33 7.65 8.12 8.19 8.29
0.8 of the way from Γ to V: -0.82 -0.76 -0.69 -0.65 -0.59 -0.52 -0.29 -0.14 3.50 3.82 7.11 7.31 7.68 8.06 8.15 8.23
The density of states per eV and atom, smeared by 0.1 eV, against the energy in eV from the valence top. An orbital's share counts only what lies in the atoms' spheres. Energies with no states are left out. Columns: total, O p, Sb s, Sb p.
-8.0: 0.07 0.03 0.00 0.00
-7.8: 0.11 0.05 0.00 0.01
-7.6: 0.10 0.05 0.00 0.01
-7.4: 0.08 0.04 0.00 0.01
-7.2: 0.18 0.09 0.00 0.01
-7.0: 0.24 0.13 0.00 0.02
-6.8: 0.19 0.10 0.00 0.01
-6.6: 0.22 0.12 0.00 0.01
-6.4: 0.33 0.18 0.00 0.01
-6.2: 0.35 0.19 0.00 0.01
-6.0: 0.36 0.20 0.00 0.00
-5.8: 0.44 0.24 0.00 0.00
-5.6: 0.48 0.26 0.00 0.01
-5.4: 0.57 0.31 0.00 0.01
-5.2: 0.51 0.28 0.00 0.00
-5.0: 0.53 0.30 0.00 0.00
-4.8: 0.41 0.24 0.00 0.00
-4.6: 0.29 0.17 0.00 0.01
-4.4: 0.34 0.20 0.00 0.01
-4.2: 0.41 0.25 0.00 0.01
-4.0: 0.46 0.28 0.00 0.01
-3.8: 0.46 0.29 0.00 0.01
-3.6: 0.59 0.38 0.00 0.01
-3.4: 0.65 0.43 0.00 0.00
-3.2: 0.62 0.41 0.00 0.00
-3.0: 0.58 0.39 0.00 0.00
-2.8: 0.64 0.44 0.00 0.00
-2.6: 0.70 0.50 0.00 0.00
-2.4: 0.77 0.55 0.00 0.00
-2.2: 0.75 0.54 0.00 0.00
-2.0: 0.55 0.40 0.00 0.00
-1.8: 0.31 0.22 0.00 0.00
-1.6: 0.52 0.38 0.00 0.00
-1.4: 0.51 0.38 0.00 0.00
-1.2: 0.69 0.51 0.00 0.00
-1.0: 0.80 0.60 0.00 0.00
-0.8: 0.81 0.61 0.00 0.00
-0.6: 0.72 0.55 0.00 0.00
-0.4: 0.35 0.27 0.00 0.00
-0.2: 0.28 0.22 0.00 0.00
0.0: 0.11 0.09 0.00 0.00
3.2: 0.04 0.01 0.01 0.00
3.4: 0.17 0.06 0.05 0.00
3.6: 0.09 0.03 0.03 0.00
3.8: 0.21 0.08 0.07 0.00
4.0: 0.05 0.02 0.02 0.00
7.0: 0.08 0.01 0.00 0.02
7.2: 0.18 0.02 0.00 0.04
7.4: 0.21 0.03 0.00 0.05
7.6: 0.17 0.02 0.00 0.04
7.8: 0.19 0.03 0.00 0.05
8.0: 0.19 0.03 0.00 0.04
8.2: 0.27 0.04 0.00 0.06
8.4: 0.29 0.04 0.00 0.07
8.6: 0.19 0.03 0.00 0.04
8.8: 0.15 0.02 0.00 0.02
9.0: 0.18 0.03 0.00 0.01
9.2: 0.25 0.04 0.00 0.01
9.4: 0.31 0.06 0.00 0.01
9.6: 0.35 0.06 0.00 0.01
9.8: 0.47 0.09 0.00 0.01
10.0: 0.49 0.10 0.00 0.01
10.2: 0.57 0.12 0.00 0.01
10.4: 0.57 0.12 0.00 0.01
10.6: 0.53 0.11 0.00 0.01
10.8: 0.56 0.11 0.00 0.01
11.0: 0.52 0.11 0.00 0.01
11.2: 0.50 0.10 0.00 0.01
11.4: 0.48 0.10 0.00 0.01
11.6: 0.35 0.07 0.00 0.01
11.8: 0.38 0.08 0.00 0.01
12.0: 0.40 0.08 0.00 0.01
12.2: 0.42 0.08 0.00 0.01
12.4: 0.46 0.09 0.00 0.02
12.6: 0.36 0.07 0.00 0.01
12.8: 0.33 0.06 0.00 0.01
13.0: 0.37 0.07 0.00 0.01
13.2: 0.35 0.07 0.00 0.01
13.4: 0.42 0.08 0.00 0.01
13.6: 0.39 0.06 0.00 0.01
13.8: 0.32 0.05 0.00 0.00
14.0: 0.25 0.04 0.00 0.00

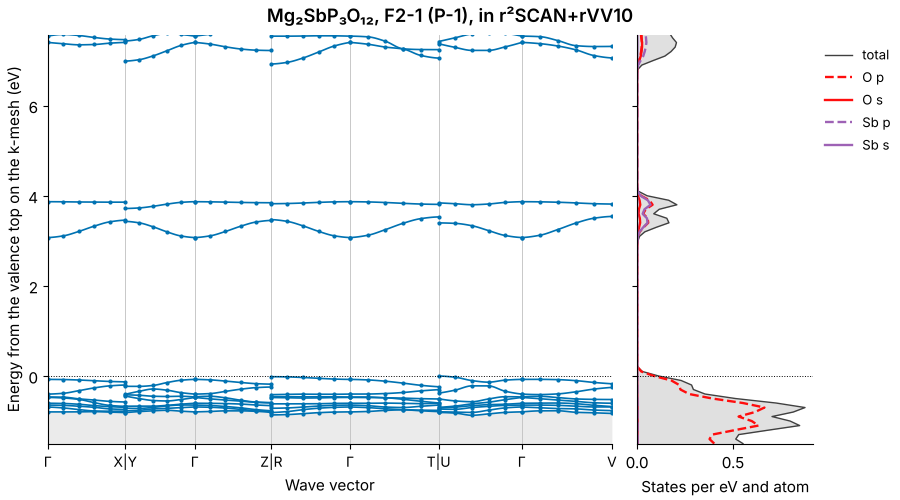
Bands and density of states of F2-1, in its cell of 36 atoms. The gap is 3.07 eV and indirect. The valence top lies at k = (0.00, 0.50, 0.00) in the calculated cell's axes with most weight on O p, and the conduction bottom at Γ with most on Sb s. Dots are calculated levels and lines join them in order of energy; only 16 bands round the valence top were kept, and any others lie in the grey areas.

S10, an ordered state, has 36 atoms in the cell that was calculated.
Its relaxation, from the learned potential's structure, with the volume in Å³/atom, the pressure in GPa, the largest force in eV/Å and the energy in meV/atom above the last step's:
13.660 +1.83 0.376 +1.90
13.388 +2.53 0.401 +2.62
13.638 -0.10 0.062 +0.03
13.670 -0.18 0.127 +0.19
13.633 +0.02 0.029 0.00
Relaxed:
P1; a 4.917, b 8.475, c 11.868, α 97.0, β 91.4, γ 90.1
Mg 0.373 0.496 0.909
Mg 0.244 0.133 0.909
Mg 0.757 0.029 0.115
Mg 0.883 0.665 0.110
Sb 0.568 0.828 0.502
Sb 0.061 0.332 0.517
P 0.316 0.840 0.063
P 0.072 0.011 0.648
P 0.529 0.145 0.369
P 0.809 0.321 0.958
P 0.601 0.533 0.657
P 0.057 0.632 0.366
O 0.698 0.684 0.608
O 0.620 0.144 0.251
O 0.206 0.685 0.994
O 0.742 0.208 0.460
O 0.083 0.021 0.773
O 0.569 0.806 0.133
O 0.415 0.973 0.995
O 0.776 0.989 0.602
O 0.358 0.663 0.406
O 0.076 0.897 0.137
O 0.886 0.783 0.404
O 0.190 0.163 0.604
O 0.373 0.461 0.575
O 0.042 0.588 0.242
O 0.562 0.264 0.884
O 0.445 0.978 0.398
O 0.519 0.569 0.776
O 0.914 0.188 0.027
O 0.056 0.355 0.890
O 0.848 0.418 0.648
O 0.269 0.249 0.384
O 0.706 0.476 0.026
O 0.937 0.499 0.429
O 0.244 0.869 0.595
Mg has 5 O at 1.91–2.19 Å; Sb has 6 O at 1.94–1.98 Å; P has 4 O at 1.48–1.56 Å.
By those neighbours, the Mg polyhedra share corners and edges with one another and form sheets; no two Sb share an anion; no two P share an anion. All the bonds between cations and anions together form a three-dimensional network.

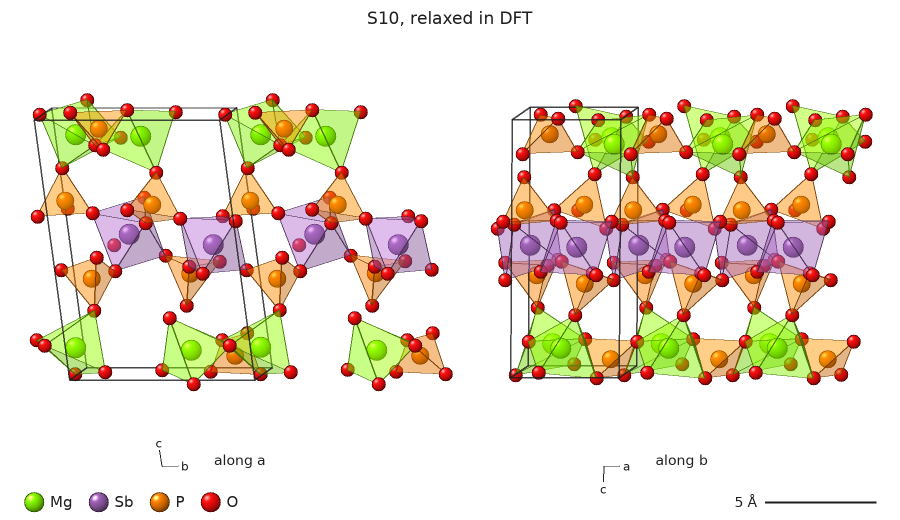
S10, relaxed in DFT, seen along a (left) and along b (right), with its conventional cell outlined. Polyhedra are drawn round Mg, Sb and P.

Volume 13.63 Å³/atom. Energy +21.0 meV/atom above DFT's lowest, where the learned potential had +5.5 above its own lowest of these.
On the final k-mesh, 5×3×2, the largest force is 0.030 eV/Å.
The gap is 3.94 eV, and direct.
The valence top lies at k = (0.000, 0.000, 0.000) in the calculated cell's axes, and is 98% O p. Its inverse masses along x, y and z are 0.40, 0.18 and 0.03 per electron mass.
The conduction bottom lies at k = (0.000, 0.000, 0.000) in the calculated cell's axes, and is 37% Sb s, 35% O p, 20% O s and 6% P s. Its inverse masses along x, y and z are 0.99, 0.94 and 0.36 per electron mass.
The relaxation and the bands in r²SCAN+rVV10 took 1194 s on 16 CPU cores (AMD EPYC).
In our DFT code, on that code's own k-mesh, r²SCAN without rVV10 gives a gap of 3.97 eV and the hybrid with 34.4% exact exchange 7.24 eV. That share is 1/ε∞, with ε∞ = 2.91 from r²SCAN's linear response for F1-1, since this one's own ε∞ wasn't calculated. Adding the shift gives 7.21 eV.
The density of states per eV and atom, smeared by 0.1 eV, against the energy in eV from the valence top. An orbital's share counts only what lies in the atoms' spheres. Energies with no states are left out. Columns: total, O p, P p, Sb s, Sb p.
-8.0: 0.14 0.07 0.01 0.00 0.01
-7.8: 0.13 0.06 0.01 0.00 0.01
-7.6: 0.16 0.08 0.00 0.00 0.01
-7.4: 0.36 0.19 0.02 0.00 0.03
-7.2: 0.40 0.20 0.02 0.00 0.03
-7.0: 0.21 0.10 0.01 0.00 0.01
-6.8: 0.11 0.06 0.01 0.00 0.01
-6.6: 0.14 0.08 0.01 0.00 0.01
-6.4: 0.11 0.06 0.01 0.00 0.01
-6.2: 0.08 0.05 0.01 0.00 0.00
-6.0: 0.17 0.10 0.01 0.00 0.00
-5.8: 0.33 0.19 0.03 0.00 0.00
-5.6: 0.29 0.17 0.03 0.00 0.00
-5.4: 0.47 0.26 0.04 0.00 0.00
-5.2: 0.65 0.36 0.06 0.00 0.00
-5.0: 0.71 0.40 0.06 0.00 0.00
-4.8: 0.28 0.16 0.03 0.00 0.00
-4.6: 0.22 0.12 0.02 0.00 0.00
-4.4: 0.28 0.16 0.02 0.00 0.00
-4.2: 0.53 0.30 0.01 0.01 0.01
-4.0: 0.38 0.23 0.01 0.00 0.01
-3.8: 0.33 0.20 0.01 0.00 0.00
-3.6: 0.27 0.17 0.00 0.00 0.00
-3.4: 0.34 0.21 0.00 0.00 0.00
-3.2: 0.41 0.25 0.00 0.00 0.00
-3.0: 0.77 0.49 0.01 0.00 0.01
-2.8: 0.76 0.50 0.01 0.00 0.00
-2.6: 0.83 0.56 0.00 0.00 0.00
-2.4: 0.84 0.58 0.00 0.00 0.00
-2.2: 0.96 0.67 0.00 0.00 0.00
-2.0: 0.83 0.58 0.00 0.00 0.00
-1.8: 0.68 0.48 0.00 0.00 0.00
-1.6: 0.66 0.47 0.00 0.00 0.00
-1.4: 0.43 0.32 0.00 0.00 0.00
-1.2: 0.47 0.35 0.00 0.00 0.00
-1.0: 0.63 0.46 0.00 0.00 0.00
-0.8: 1.03 0.77 0.00 0.00 0.00
-0.6: 0.91 0.69 0.00 0.00 0.00
-0.4: 0.71 0.54 0.00 0.00 0.00
-0.2: 0.45 0.34 0.00 0.00 0.00
0.0: 0.13 0.10 0.00 0.00 0.00
4.0: 0.04 0.01 0.00 0.01 0.00
4.2: 0.13 0.04 0.00 0.04 0.00
4.4: 0.21 0.07 0.01 0.08 0.00
4.6: 0.16 0.05 0.01 0.06 0.00
4.8: 0.01 0.00 0.00 0.00 0.00
6.2: 0.01 0.00 0.00 0.00 0.00
6.4: 0.02 0.00 0.00 0.00 0.00
6.6: 0.05 0.00 0.00 0.00 0.00
6.8: 0.05 0.00 0.00 0.00 0.00
7.0: 0.02 0.00 0.00 0.00 0.00
7.2: 0.01 0.00 0.00 0.00 0.00
7.4: 0.07 0.01 0.00 0.00 0.00
7.6: 0.13 0.01 0.00 0.00 0.00
7.8: 0.10 0.01 0.00 0.00 0.01
8.0: 0.18 0.02 0.00 0.00 0.02
8.2: 0.28 0.03 0.01 0.00 0.04
8.4: 0.31 0.04 0.01 0.00 0.05
8.6: 0.28 0.03 0.01 0.00 0.06
8.8: 0.35 0.04 0.01 0.00 0.07
9.0: 0.29 0.04 0.01 0.00 0.05
9.2: 0.36 0.05 0.01 0.00 0.04
9.4: 0.37 0.05 0.01 0.00 0.03
9.6: 0.42 0.06 0.02 0.00 0.03
9.8: 0.31 0.04 0.01 0.00 0.02
10.0: 0.33 0.05 0.01 0.00 0.01
10.2: 0.40 0.06 0.02 0.00 0.01
10.4: 0.45 0.07 0.03 0.00 0.01
10.6: 0.55 0.09 0.03 0.00 0.01
10.8: 0.54 0.09 0.04 0.00 0.01
11.0: 0.54 0.10 0.04 0.00 0.01
11.2: 0.63 0.11 0.04 0.00 0.01
11.4: 0.53 0.10 0.04 0.00 0.01
11.6: 0.48 0.09 0.03 0.00 0.01
11.8: 0.53 0.10 0.03 0.00 0.01
12.0: 0.50 0.09 0.03 0.00 0.01
12.2: 0.46 0.08 0.02 0.00 0.01
12.4: 0.36 0.07 0.02 0.00 0.01
12.6: 0.32 0.06 0.01 0.00 0.01

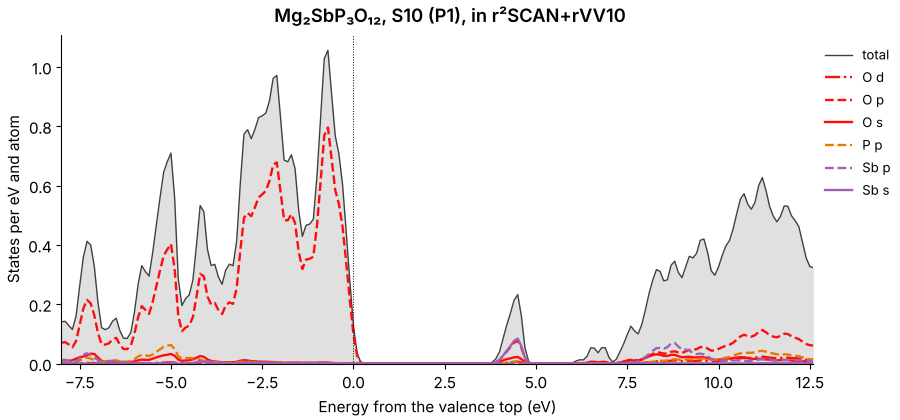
Density of states of S10, smeared by 0.1 eV. The gap on the k-mesh is 3.94 eV. The valence top has most weight on O p, and the conduction bottom on Sb s. No bands along a path were calculated for this cell of 36 atoms.

S11, an ordered state, has 36 atoms in the cell that was calculated.
Its relaxation, from the learned potential's structure, with the volume in Å³/atom, the pressure in GPa, the largest force in eV/Å and the energy in meV/atom above the last step's:
13.982 +1.83 0.347 +1.93
13.704 +2.90 0.360 +2.91
13.998 -0.12 0.070 +0.06
13.984 -0.02 0.078 +0.13
13.994 +0.04 0.033 0.00
Relaxed:
P1; a 4.891, b 8.375, c 12.762, α 102.6, β 98.9, γ 90.0
Mg 0.262 0.602 0.610
Mg 0.366 0.964 0.602
Mg 0.663 0.026 0.379
Mg 0.559 0.393 0.387
Sb 0.717 0.494 0.996
Sb 0.205 0.992 0.993
P 0.168 0.232 0.457
P 0.761 0.873 0.132
P 0.162 0.610 0.856
P 0.757 0.756 0.532
P 0.273 0.375 0.134
P 0.649 0.114 0.855
O 0.449 0.874 0.085
O 0.338 0.157 0.368
O 0.964 0.107 0.897
O 0.865 0.242 0.405
O 0.923 0.998 0.088
O 0.000 0.487 0.901
O 0.301 0.406 0.502
O 0.124 0.564 0.735
O 0.872 0.702 0.088
O 0.798 0.910 0.252
O 0.054 0.783 0.898
O 0.171 0.131 0.542
O 0.958 0.380 0.092
O 0.754 0.600 0.447
O 0.474 0.612 0.903
O 0.586 0.741 0.621
O 0.425 0.498 0.085
O 0.492 0.989 0.900
O 0.625 0.901 0.487
O 0.590 0.082 0.735
O 0.366 0.199 0.087
O 0.335 0.418 0.254
O 0.555 0.287 0.905
O 0.060 0.801 0.585
Mg has 4 or 5 O at 1.91–2.20 Å; Sb has 6 O at 1.95–1.97 Å; P has 4 O at 1.48–1.56 Å.
By those neighbours, the Mg polyhedra share corners and edges with one another and form chains; no two Sb share an anion; no two P share an anion. All the bonds between cations and anions together form a three-dimensional network.

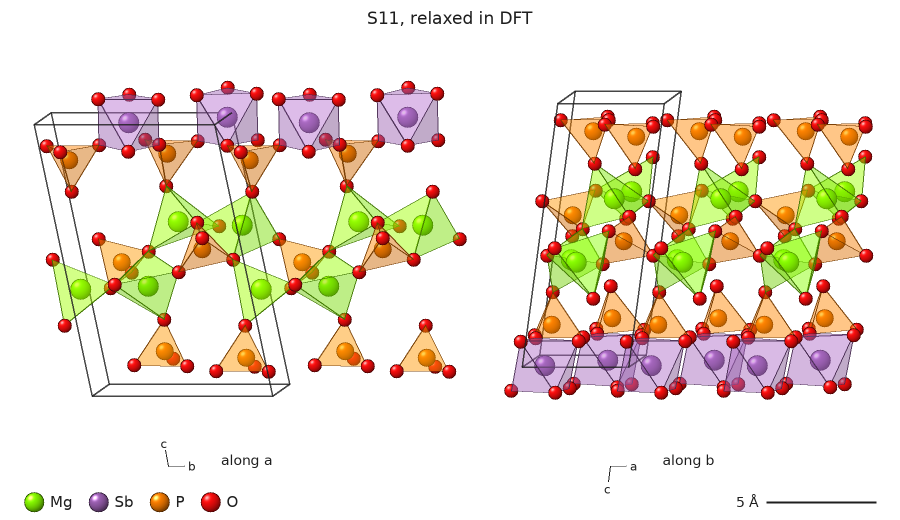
S11, relaxed in DFT, seen along a (left) and along b (right), with its conventional cell outlined. Polyhedra are drawn round Mg, Sb and P.

Volume 13.99 Å³/atom. Energy +22.6 meV/atom above DFT's lowest, where the learned potential had +5.6 above its own lowest of these.
On the final k-mesh, 5×3×2, the largest force is 0.035 eV/Å.
The gap is 3.46 eV, and direct.
The valence top lies at k = (0.000, 0.000, 0.000) in the calculated cell's axes, and is 98% O p. Its inverse masses along x, y and z are 0.49, 0.08 and 0.04 per electron mass.
The conduction bottom lies at k = (0.000, 0.000, 0.000) in the calculated cell's axes, and is 37% Sb s, 35% O p, 20% O s and 5% P s. Its inverse masses along x, y and z are 0.95, 0.92 and 0.29 per electron mass.
The relaxation and the bands in r²SCAN+rVV10 took 3130 s on 16 CPU cores (Intel(R) Xeon(R) Processor).
In our DFT code, on that code's own k-mesh, r²SCAN without rVV10 gives a gap of 3.50 eV and the hybrid with 34.4% exact exchange 6.75 eV. That share is 1/ε∞, with ε∞ = 2.91 from r²SCAN's linear response for F1-1, since this one's own ε∞ wasn't calculated. Adding the shift gives 6.71 eV.
The density of states per eV and atom, smeared by 0.1 eV, against the energy in eV from the valence top. An orbital's share counts only what lies in the atoms' spheres. Energies with no states are left out. Columns: total, O p, P p, Sb s, Sb p.
-8.0: 0.14 0.08 0.01 0.00 0.01
-7.8: 0.33 0.17 0.02 0.00 0.03
-7.6: 0.36 0.19 0.02 0.00 0.03
-7.4: 0.23 0.11 0.00 0.00 0.00
-7.2: 0.24 0.12 0.01 0.00 0.01
-7.0: 0.15 0.09 0.01 0.00 0.01
-6.8: 0.09 0.05 0.01 0.00 0.00
-6.6: 0.11 0.06 0.01 0.00 0.00
-6.4: 0.21 0.13 0.02 0.00 0.00
-6.2: 0.34 0.20 0.03 0.00 0.00
-6.0: 0.05 0.03 0.00 0.00 0.00
-5.8: 0.37 0.21 0.03 0.00 0.00
-5.6: 0.61 0.35 0.05 0.00 0.00
-5.4: 0.49 0.28 0.04 0.00 0.00
-5.2: 0.25 0.14 0.02 0.00 0.00
-5.0: 0.37 0.21 0.03 0.00 0.00
-4.8: 0.42 0.24 0.03 0.00 0.00
-4.6: 0.73 0.42 0.03 0.01 0.01
-4.4: 0.51 0.30 0.01 0.00 0.01
-4.2: 0.38 0.23 0.01 0.00 0.01
-4.0: 0.23 0.15 0.00 0.00 0.00
-3.8: 0.08 0.05 0.00 0.00 0.00
-3.6: 0.35 0.22 0.00 0.00 0.00
-3.4: 0.62 0.40 0.01 0.00 0.01
-3.2: 0.77 0.50 0.00 0.00 0.00
-3.0: 1.01 0.68 0.00 0.00 0.00
-2.8: 0.95 0.65 0.00 0.00 0.00
-2.6: 0.84 0.59 0.00 0.00 0.00
-2.4: 0.62 0.43 0.00 0.00 0.00
-2.2: 0.63 0.43 0.00 0.00 0.00
-2.0: 0.80 0.57 0.00 0.00 0.00
-1.8: 0.86 0.63 0.00 0.00 0.00
-1.6: 0.37 0.28 0.00 0.00 0.00
-1.4: 0.59 0.43 0.00 0.00 0.00
-1.2: 0.81 0.61 0.00 0.00 0.00
-1.0: 0.67 0.51 0.00 0.00 0.00
-0.8: 0.35 0.26 0.00 0.00 0.00
-0.6: 0.36 0.27 0.00 0.00 0.00
-0.4: 0.49 0.37 0.00 0.00 0.00
-0.2: 0.41 0.32 0.00 0.00 0.00
0.0: 0.15 0.12 0.00 0.00 0.00
0.2: 0.01 0.00 0.00 0.00 0.00
3.4: 0.01 0.00 0.00 0.00 0.00
3.6: 0.09 0.03 0.00 0.03 0.00
3.8: 0.21 0.07 0.01 0.07 0.00
4.0: 0.22 0.07 0.01 0.08 0.00
4.2: 0.02 0.01 0.00 0.01 0.00
6.0: 0.01 0.00 0.00 0.00 0.00
6.2: 0.02 0.00 0.00 0.00 0.00
6.4: 0.05 0.00 0.00 0.00 0.00
6.6: 0.06 0.00 0.00 0.00 0.00
6.8: 0.03 0.00 0.00 0.00 0.00
7.0: 0.04 0.00 0.00 0.00 0.00
7.2: 0.14 0.01 0.00 0.00 0.01
7.4: 0.18 0.02 0.00 0.00 0.01
7.6: 0.16 0.02 0.00 0.00 0.02
7.8: 0.23 0.03 0.00 0.00 0.04
8.0: 0.32 0.04 0.01 0.00 0.06
8.2: 0.39 0.05 0.02 0.00 0.08
8.4: 0.36 0.04 0.02 0.00 0.07
8.6: 0.41 0.05 0.02 0.00 0.06
8.8: 0.35 0.04 0.02 0.00 0.05
9.0: 0.27 0.03 0.01 0.00 0.03
9.2: 0.29 0.04 0.01 0.00 0.02
9.4: 0.34 0.05 0.01 0.00 0.01
9.6: 0.39 0.06 0.02 0.00 0.01
9.8: 0.44 0.07 0.02 0.00 0.01
10.0: 0.49 0.07 0.03 0.00 0.01
10.2: 0.46 0.07 0.03 0.00 0.01
10.4: 0.55 0.09 0.04 0.00 0.01
10.6: 0.57 0.10 0.04 0.00 0.01
10.8: 0.58 0.11 0.04 0.00 0.01
11.0: 0.48 0.09 0.03 0.00 0.01
11.2: 0.44 0.08 0.03 0.00 0.01
11.4: 0.44 0.08 0.03 0.00 0.01
11.6: 0.47 0.09 0.03 0.00 0.01
11.8: 0.48 0.09 0.03 0.00 0.01
12.0: 0.42 0.08 0.02 0.00 0.01
12.2: 0.32 0.06 0.02 0.00 0.01

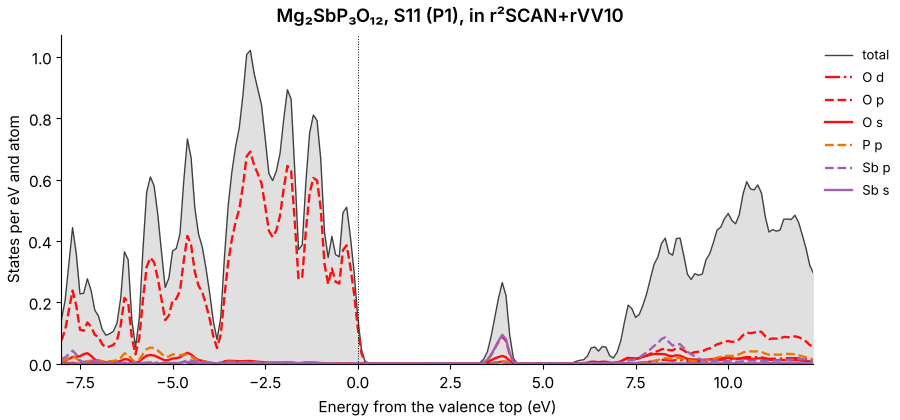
Density of states of S11, smeared by 0.1 eV. The gap on the k-mesh is 3.46 eV. The valence top has most weight on O p, and the conduction bottom on Sb s. No bands along a path were calculated for this cell of 36 atoms.

S13, an ordered state, has 36 atoms in the cell that was calculated.
Its relaxation, from the learned potential's structure, with the volume in Å³/atom, the pressure in GPa, the largest force in eV/Å and the energy in meV/atom above the last step's:
13.826 +1.85 0.379 +4.91
13.551 +2.66 0.390 +5.65
13.835 -0.16 0.066 +3.13
13.801 -0.03 0.062 +3.06
13.790 +0.01 0.116 +2.95
13.741 -0.26 0.729 +2.75
13.672 -0.64 1.232 +2.65
13.676 -0.43 0.380 +1.91
13.584 -0.60 0.631 +1.96
13.636 -0.06 0.158 +1.08
13.560 -0.32 0.688 +0.60
13.551 -0.07 0.317 +0.33
13.531 -0.06 0.237 +0.11
13.548 -0.01 0.089 +0.04
13.542 -0.03 0.075 +0.02
13.548 -0.04 0.106 +0.05
13.543 -0.03 0.051 0.00
13.542 -0.02 0.022 0.00
Relaxed:
P21; a 8.334, b 5.072, c 11.549, α 90.0, β 92.9, γ 90.0
Mg 2a 0.077 0.018 0.603
Mg 2a 0.437 0.146 0.608
Sb 2a 0.752 0.845 0.005
P 2a 0.744 0.084 0.446
P 2a 0.599 0.359 0.863
P 2a 0.912 0.331 0.138
O 2a 0.471 0.368 0.955
O 2a 0.997 0.387 0.252
O 2a 0.603 0.990 0.516
O 2a 0.024 0.322 0.036
O 2a 0.538 0.305 0.743
O 2a 0.896 0.186 0.514
O 2a 0.785 0.834 0.378
O 2a 0.685 0.632 0.868
O 2a 0.824 0.061 0.139
O 2a 0.696 0.324 0.371
O 2a 0.778 0.537 0.106
O 2a 0.729 0.157 0.905
Mg has 5 O at 1.91–2.27 Å; Sb has 6 O at 1.95–1.97 Å; P has 4 O at 1.48–1.56 Å.
By those neighbours, the Mg polyhedra share corners and edges with one another and form sheets; no two Sb share an anion; no two P share an anion. All the bonds between cations and anions together form a three-dimensional network.

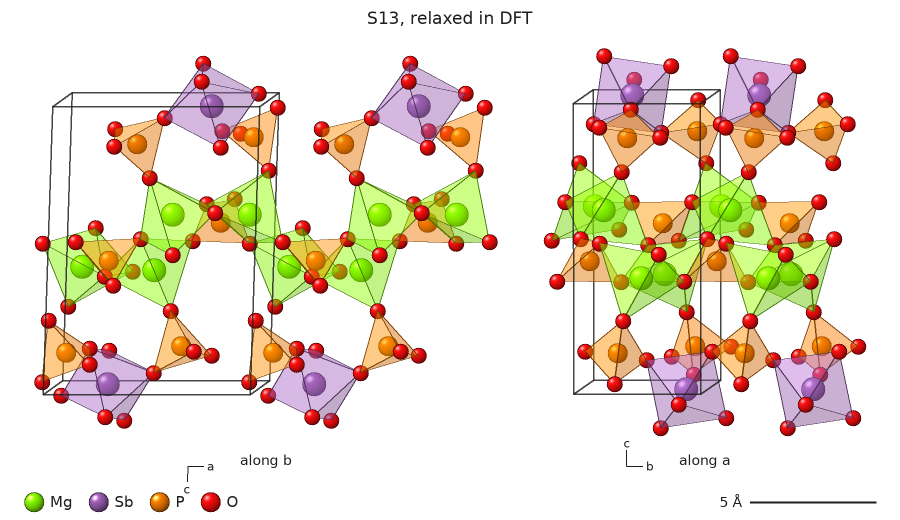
S13, relaxed in DFT, seen along b (left) and along a (right), with its conventional cell outlined. Polyhedra are drawn round Mg, Sb and P.

Volume 13.54 Å³/atom. Energy +20.9 meV/atom above DFT's lowest, where the learned potential had +6.7 above its own lowest of these.
On the final k-mesh, 5×3×2, the largest force is 0.026 eV/Å.
The gap is 4.00 eV, and the smallest direct one 4.01 eV.
The valence top lies at k = (0.000, 0.000, 0.500) in the calculated cell's axes, and is 99% O p. Its inverse masses along x, y and z are 0.34, 0.15 and 0.05 per electron mass.
The conduction bottom lies at k = (0.000, 0.000, 0.000) in the calculated cell's axes, and is 37% Sb s, 34% O p, 20% O s and 5% P s. Its inverse masses along x, y and z are 1.45, 0.71 and 0.33 per electron mass.
The relaxation and the bands in r²SCAN+rVV10 took 8437 s on 16 CPU cores (Intel(R) Xeon(R) Processor).
In our DFT code, on that code's own k-mesh, r²SCAN without rVV10 gives a gap of 4.05 eV and the hybrid with 34.4% exact exchange 7.32 eV. That share is 1/ε∞, with ε∞ = 2.91 from r²SCAN's linear response for F1-1, since this one's own ε∞ wasn't calculated. Adding the shift gives 7.28 eV.
The density of states per eV and atom, smeared by 0.1 eV, against the energy in eV from the valence top. An orbital's share counts only what lies in the atoms' spheres. Energies with no states are left out. Columns: total, O p, P p, Sb s, Sb p.
-8.0: 0.18 0.09 0.01 0.00 0.02
-7.8: 0.14 0.07 0.00 0.00 0.01
-7.6: 0.15 0.07 0.00 0.00 0.01
-7.4: 0.22 0.11 0.01 0.00 0.01
-7.2: 0.43 0.22 0.02 0.00 0.03
-7.0: 0.24 0.12 0.01 0.00 0.02
-6.8: 0.14 0.08 0.01 0.00 0.01
-6.6: 0.16 0.09 0.01 0.00 0.01
-6.4: 0.14 0.08 0.01 0.00 0.01
-6.2: 0.12 0.07 0.01 0.00 0.00
-6.0: 0.13 0.08 0.01 0.00 0.00
-5.8: 0.28 0.16 0.02 0.00 0.00
-5.6: 0.37 0.21 0.03 0.00 0.00
-5.4: 0.54 0.30 0.05 0.00 0.00
-5.2: 0.61 0.34 0.05 0.00 0.00
-5.0: 0.64 0.36 0.06 0.00 0.00
-4.8: 0.32 0.18 0.03 0.00 0.00
-4.6: 0.27 0.15 0.02 0.00 0.00
-4.4: 0.35 0.20 0.02 0.00 0.00
-4.2: 0.39 0.22 0.01 0.00 0.01
-4.0: 0.40 0.24 0.01 0.00 0.01
-3.8: 0.22 0.13 0.00 0.00 0.00
-3.6: 0.20 0.13 0.00 0.00 0.00
-3.4: 0.41 0.25 0.00 0.00 0.00
-3.2: 0.63 0.39 0.01 0.00 0.01
-3.0: 0.65 0.41 0.01 0.00 0.01
-2.8: 0.65 0.42 0.01 0.00 0.00
-2.6: 0.85 0.57 0.00 0.00 0.00
-2.4: 0.79 0.54 0.00 0.00 0.00
-2.2: 0.88 0.61 0.00 0.00 0.00
-2.0: 0.92 0.64 0.00 0.00 0.00
-1.8: 0.63 0.44 0.00 0.00 0.00
-1.6: 0.54 0.38 0.00 0.00 0.00
-1.4: 0.50 0.37 0.00 0.00 0.00
-1.2: 0.63 0.47 0.00 0.00 0.00
-1.0: 0.79 0.59 0.00 0.00 0.01
-0.8: 0.94 0.71 0.00 0.00 0.00
-0.6: 0.84 0.63 0.00 0.00 0.00
-0.4: 0.75 0.57 0.00 0.00 0.00
-0.2: 0.47 0.36 0.00 0.00 0.00
0.0: 0.13 0.10 0.00 0.00 0.00
0.2: 0.01 0.00 0.00 0.00 0.00
4.0: 0.03 0.01 0.00 0.01 0.00
4.2: 0.08 0.03 0.00 0.03 0.00
4.4: 0.16 0.05 0.00 0.06 0.00
4.6: 0.08 0.02 0.00 0.03 0.00
4.8: 0.17 0.06 0.00 0.06 0.00
5.0: 0.04 0.02 0.00 0.02 0.00
6.0: 0.01 0.00 0.00 0.00 0.00
6.2: 0.01 0.00 0.00 0.00 0.00
6.4: 0.05 0.00 0.00 0.00 0.00
6.6: 0.04 0.00 0.00 0.00 0.00
6.8: 0.06 0.00 0.00 0.00 0.00
7.0: 0.01 0.00 0.00 0.00 0.00
7.2: 0.04 0.00 0.00 0.00 0.00
7.4: 0.09 0.01 0.00 0.00 0.00
7.6: 0.11 0.01 0.00 0.00 0.00
7.8: 0.08 0.01 0.00 0.00 0.00
8.0: 0.18 0.02 0.00 0.00 0.02
8.2: 0.19 0.02 0.00 0.00 0.03
8.4: 0.26 0.03 0.01 0.00 0.03
8.6: 0.31 0.04 0.01 0.00 0.05
8.8: 0.27 0.03 0.01 0.00 0.05
9.0: 0.41 0.05 0.02 0.00 0.07
9.2: 0.48 0.06 0.02 0.00 0.07
9.4: 0.42 0.06 0.02 0.00 0.05
9.6: 0.40 0.06 0.02 0.00 0.04
9.8: 0.30 0.04 0.01 0.00 0.02
10.0: 0.34 0.05 0.02 0.00 0.01
10.2: 0.41 0.06 0.02 0.00 0.01
10.4: 0.45 0.07 0.03 0.00 0.01
10.6: 0.50 0.08 0.03 0.00 0.01
10.8: 0.51 0.09 0.04 0.00 0.01
11.0: 0.47 0.08 0.03 0.00 0.01
11.2: 0.53 0.09 0.04 0.00 0.01
11.4: 0.51 0.09 0.03 0.00 0.01
11.6: 0.51 0.09 0.03 0.00 0.01
11.8: 0.44 0.08 0.03 0.00 0.01
12.0: 0.50 0.09 0.03 0.00 0.01
12.2: 0.52 0.10 0.03 0.00 0.01
12.4: 0.44 0.09 0.02 0.00 0.01
12.6: 0.28 0.05 0.01 0.00 0.01
12.8: 0.31 0.06 0.01 0.00 0.01

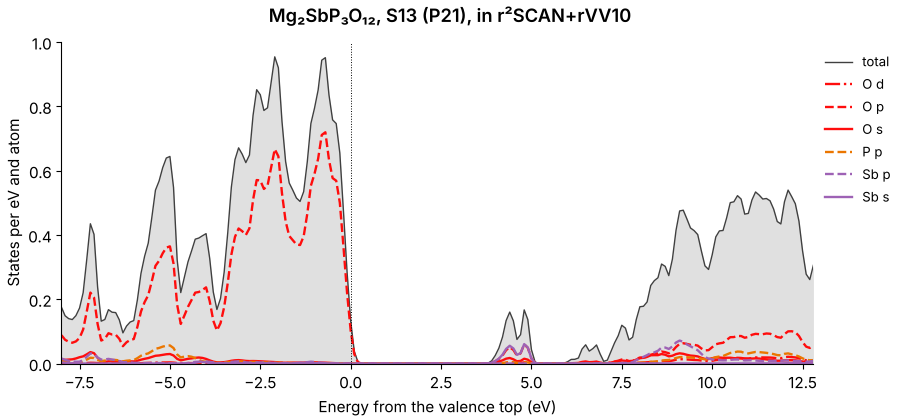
Density of states of S13, smeared by 0.1 eV. The gap on the k-mesh is 4.00 eV. The valence top has most weight on O p, and the conduction bottom on Sb s. No bands along a path were calculated for this cell of 36 atoms.

S15, an ordered state, has 36 atoms in the cell that was calculated.
Relaxed:
P1; a 4.917, b 8.501, c 12.168, α 97.8, β 91.2, γ 90.3
Mg 0.922 0.415 0.401
Mg 0.820 0.050 0.377
Mg 0.344 0.957 0.629
Mg 0.434 0.589 0.599
Sb 0.066 0.744 0.994
Sb 0.561 0.250 0.005
P 0.859 0.765 0.544
P 0.572 0.933 0.133
P 0.032 0.059 0.865
P 0.350 0.240 0.458
P 0.099 0.449 0.143
P 0.556 0.550 0.858
O 0.190 0.604 0.100
O 0.142 0.055 0.752
O 0.751 0.599 0.492
O 0.438 0.414 0.917
O 0.596 0.952 0.256
O 0.145 0.748 0.595
O 0.881 0.884 0.464
O 0.272 0.908 0.093
O 0.857 0.580 0.897
O 0.656 0.817 0.636
O 0.386 0.700 0.900
O 0.232 0.129 0.957
O 0.689 0.081 0.087
O 0.535 0.511 0.736
O 0.134 0.187 0.368
O 0.949 0.893 0.893
O 0.005 0.478 0.259
O 0.384 0.121 0.539
O 0.629 0.259 0.407
O 0.356 0.342 0.135
O 0.766 0.159 0.874
O 0.248 0.406 0.510
O 0.881 0.375 0.058
O 0.739 0.787 0.082
Mg has 4 or 5 O at 1.89–2.21 Å; Sb has 6 O at 1.94–1.97 Å; P has 4 O at 1.48–1.56 Å.
By those neighbours, the Mg polyhedra share corners and edges with one another and form chains; no two Sb share an anion; no two P share an anion. All the bonds between cations and anions together form a three-dimensional network.
Volume 13.99 Å³/atom. Energy +25.1 meV/atom above DFT's lowest, where the learned potential had +7.5 above its own lowest of these.
On the final k-mesh, 5×3×2, the largest force is 0.042 eV/Å.
The gap is 3.50 eV, and the smallest direct one 3.52 eV.
The valence top lies at k = (0.000, 0.333, 0.000) in the calculated cell's axes, and is 99% O p. Its inverse masses along x, y and z are 0.53, 0.07 and 0.02 per electron mass.
The conduction bottom lies at k = (0.000, 0.000, 0.000) in the calculated cell's axes, and is 37% Sb s, 35% O p, 20% O s and 5% P s. Its inverse masses along x, y and z are 0.99, 0.95 and 0.28 per electron mass.
The relaxation and the bands in r²SCAN+rVV10 took 1996 s on 16 CPU cores (AMD EPYC).
In our DFT code, on that code's own k-mesh, r²SCAN without rVV10 gives a gap of 3.54 eV and the hybrid with 34.4% exact exchange 6.79 eV. That share is 1/ε∞, with ε∞ = 2.91 from r²SCAN's linear response for F1-1, since this one's own ε∞ wasn't calculated. Adding the shift gives 6.76 eV.

S2, an ordered state, has 36 atoms in the cell that was calculated.
Its relaxation, from the learned potential's structure, with the volume in Å³/atom, the pressure in GPa, the largest force in eV/Å and the energy in meV/atom above the last step's:
13.458 +1.83 0.353 +2.03
13.191 +2.62 0.360 +2.43
13.408 -0.07 0.068 +0.02
13.417 -0.02 0.024 0.00
Relaxed:
P1; a 4.897, b 8.330, c 11.933, α 82.9, β 89.9, γ 90.0
Mg 0.622 0.503 0.907
Mg 0.752 0.873 0.906
Mg 0.251 0.968 0.114
Mg 0.119 0.337 0.112
Sb 0.430 0.171 0.499
Sb 0.931 0.668 0.518
P 0.686 0.160 0.065
P 0.924 0.990 0.648
P 0.435 0.848 0.368
P 0.187 0.681 0.954
P 0.434 0.469 0.656
P 0.928 0.370 0.361
O 0.103 0.132 0.594
O 0.427 0.850 0.243
O 0.795 0.316 0.996
O 0.262 0.705 0.426
O 0.914 0.988 0.773
O 0.437 0.195 0.136
O 0.581 0.027 0.997
O 0.633 0.006 0.597
O 0.227 0.336 0.402
O 0.931 0.101 0.138
O 0.314 0.007 0.404
O 0.047 0.831 0.613
O 0.609 0.622 0.615
O 0.928 0.413 0.237
O 0.433 0.739 0.881
O 0.752 0.218 0.400
O 0.447 0.427 0.780
O 0.081 0.814 0.022
O 0.940 0.645 0.884
O 0.135 0.502 0.616
O 0.730 0.829 0.414
O 0.295 0.525 0.024
O 0.810 0.510 0.420
O 0.551 0.328 0.597
Mg has 5 O at 1.92–2.16 Å; Sb has 6 O at 1.95–1.98 Å; P has 4 O at 1.48–1.56 Å.
By those neighbours, the Mg polyhedra share corners and edges with one another and form sheets; no two Sb share an anion; no two P share an anion. All the bonds between cations and anions together form a three-dimensional network.

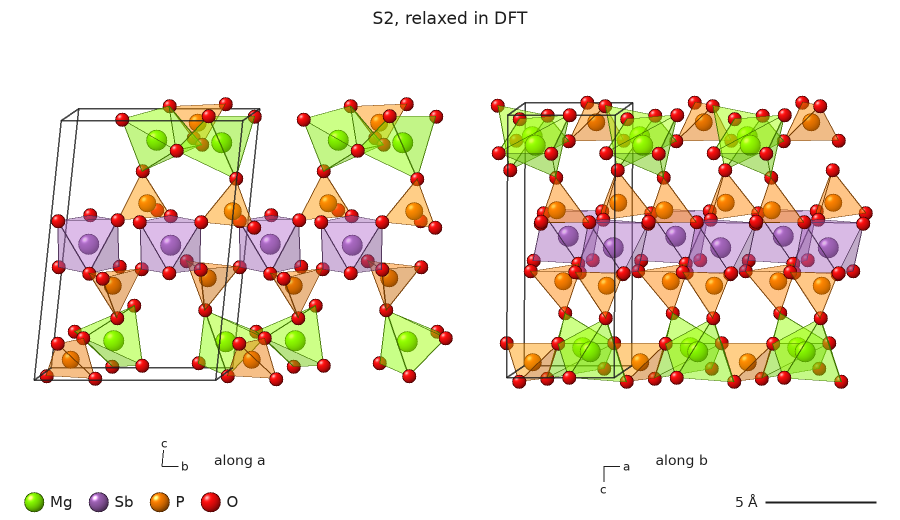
S2, relaxed in DFT, seen along a (left) and along b (right), with its conventional cell outlined. Polyhedra are drawn round Mg, Sb and P.

Volume 13.42 Å³/atom. Energy +14.4 meV/atom above DFT's lowest, where the learned potential had +0.2 above its own lowest of these.
On the final k-mesh, 5×3×2, the largest force is 0.025 eV/Å.
The gap is 3.89 eV, and direct.
The valence top lies at k = (0.000, 0.000, 0.000) in the calculated cell's axes, and is 98% O p. Its inverse masses along x, y and z are 0.38, 0.19 and 0.01 per electron mass.
The conduction bottom lies at k = (0.000, 0.000, 0.000) in the calculated cell's axes, and is 37% Sb s, 35% O p, 20% O s and 6% P s. Its inverse masses along x, y and z are 1.01, 0.97 and 0.39 per electron mass.
The relaxation and the bands in r²SCAN+rVV10 took 1682 s on 16 CPU cores (AMD EPYC).
In our DFT code, on that code's own k-mesh, r²SCAN without rVV10 gives a gap of 3.93 eV and the hybrid with 34.4% exact exchange 7.19 eV. That share is 1/ε∞, with ε∞ = 2.91 from r²SCAN's linear response for F1-1, since this one's own ε∞ wasn't calculated. Adding the shift gives 7.16 eV.
The density of states per eV and atom, smeared by 0.1 eV, against the energy in eV from the valence top. An orbital's share counts only what lies in the atoms' spheres. Energies with no states are left out. Columns: total, O p, P p, Sb s, Sb p.
-8.0: 0.17 0.08 0.01 0.00 0.01
-7.8: 0.08 0.04 0.00 0.00 0.01
-7.6: 0.21 0.10 0.01 0.00 0.01
-7.4: 0.36 0.19 0.02 0.00 0.03
-7.2: 0.41 0.21 0.02 0.00 0.03
-7.0: 0.16 0.07 0.00 0.00 0.00
-6.8: 0.14 0.08 0.01 0.00 0.01
-6.6: 0.15 0.09 0.01 0.00 0.01
-6.4: 0.09 0.05 0.01 0.00 0.00
-6.2: 0.11 0.06 0.01 0.00 0.00
-6.0: 0.22 0.13 0.02 0.00 0.00
-5.8: 0.34 0.20 0.03 0.00 0.00
-5.6: 0.15 0.08 0.01 0.00 0.00
-5.4: 0.45 0.25 0.04 0.00 0.00
-5.2: 0.68 0.38 0.06 0.00 0.00
-5.0: 0.72 0.41 0.06 0.00 0.00
-4.8: 0.29 0.17 0.03 0.00 0.00
-4.6: 0.23 0.12 0.02 0.00 0.00
-4.4: 0.28 0.16 0.02 0.00 0.00
-4.2: 0.57 0.32 0.01 0.01 0.01
-4.0: 0.44 0.26 0.01 0.00 0.01
-3.8: 0.37 0.23 0.01 0.00 0.01
-3.6: 0.26 0.16 0.00 0.00 0.00
-3.4: 0.27 0.16 0.00 0.00 0.00
-3.2: 0.55 0.34 0.01 0.00 0.00
-3.0: 0.69 0.45 0.01 0.00 0.00
-2.8: 0.75 0.50 0.00 0.00 0.00
-2.6: 0.92 0.62 0.00 0.00 0.00
-2.4: 0.87 0.60 0.00 0.00 0.00
-2.2: 0.92 0.64 0.00 0.00 0.00
-2.0: 0.77 0.54 0.00 0.00 0.00
-1.8: 0.67 0.48 0.00 0.00 0.00
-1.6: 0.74 0.54 0.00 0.00 0.00
-1.4: 0.46 0.35 0.00 0.00 0.00
-1.2: 0.35 0.26 0.00 0.00 0.00
-1.0: 0.68 0.50 0.00 0.00 0.00
-0.8: 0.99 0.74 0.00 0.00 0.00
-0.6: 0.86 0.65 0.00 0.00 0.00
-0.4: 0.65 0.50 0.00 0.00 0.00
-0.2: 0.42 0.33 0.00 0.00 0.00
0.0: 0.13 0.10 0.00 0.00 0.00
3.8: 0.01 0.00 0.00 0.00 0.00
4.0: 0.06 0.02 0.00 0.02 0.00
4.2: 0.23 0.07 0.01 0.08 0.00
4.4: 0.25 0.08 0.01 0.09 0.00
4.6: 0.01 0.00 0.00 0.00 0.00
6.2: 0.01 0.00 0.00 0.00 0.00
6.4: 0.01 0.00 0.00 0.00 0.00
6.6: 0.05 0.00 0.00 0.00 0.00
6.8: 0.04 0.00 0.00 0.00 0.00
7.0: 0.05 0.00 0.00 0.00 0.00
7.2: 0.01 0.00 0.00 0.00 0.00
7.4: 0.05 0.00 0.00 0.00 0.00
7.6: 0.11 0.01 0.00 0.00 0.00
7.8: 0.14 0.01 0.00 0.00 0.01
8.0: 0.16 0.02 0.00 0.00 0.02
8.2: 0.30 0.04 0.01 0.00 0.05
8.4: 0.34 0.04 0.01 0.00 0.06
8.6: 0.37 0.05 0.02 0.00 0.08
8.8: 0.28 0.04 0.01 0.00 0.06
9.0: 0.30 0.04 0.01 0.00 0.05
9.2: 0.35 0.04 0.02 0.00 0.05
9.4: 0.36 0.04 0.01 0.00 0.03
9.6: 0.36 0.05 0.01 0.00 0.02
9.8: 0.29 0.04 0.01 0.00 0.01
10.0: 0.37 0.06 0.02 0.00 0.01
10.2: 0.45 0.07 0.03 0.00 0.01
10.4: 0.41 0.07 0.02 0.00 0.01
10.6: 0.54 0.09 0.03 0.00 0.01
10.8: 0.61 0.11 0.04 0.00 0.01
11.0: 0.60 0.11 0.04 0.00 0.01
11.2: 0.56 0.11 0.04 0.00 0.01
11.4: 0.53 0.10 0.04 0.00 0.01
11.6: 0.47 0.09 0.03 0.00 0.01
11.8: 0.45 0.09 0.03 0.00 0.01
12.0: 0.45 0.09 0.03 0.00 0.01
12.2: 0.47 0.09 0.03 0.00 0.01
12.4: 0.40 0.08 0.02 0.00 0.01
12.6: 0.35 0.07 0.01 0.00 0.01

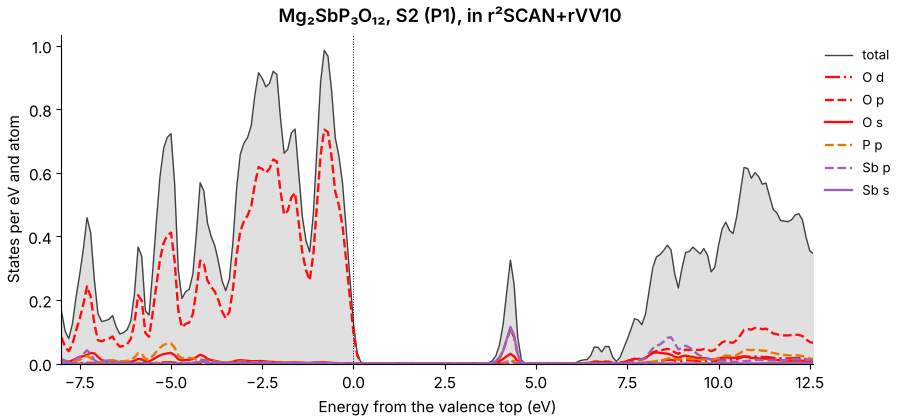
Density of states of S2, smeared by 0.1 eV. The gap on the k-mesh is 3.89 eV. The valence top has most weight on O p, and the conduction bottom on Sb s. No bands along a path were calculated for this cell of 36 atoms.

S295, an ordered state, has 36 atoms in the cell that was calculated.
Relaxed:
P-1; a 7.581, b 7.619, c 7.622, α 113.2, β 93.4, γ 104.3
Mg 2i 0.476 0.012 0.802
Mg 2i 0.144 0.381 0.470
Sb 2i 0.189 0.296 0.844
P 2i 0.458 0.404 0.240
P 2i 0.140 0.725 0.905
P 2i 0.202 0.954 0.425
O 2i 0.491 0.740 0.695
O 2i 0.639 0.115 0.648
O 2i 0.178 0.572 0.981
O 2i 0.026 0.208 0.002
O 2i 0.308 0.906 0.976
O 2i 0.411 0.308 0.005
O 2i 0.356 0.416 0.701
O 2i 0.238 0.038 0.660
O 2i 0.147 0.099 0.364
O 2i 0.303 0.480 0.316
O 2i 0.976 0.242 0.646
O 2i 0.086 0.629 0.685
Mg has 5 or 6 O at 1.94–2.28 Å (uncounted ones from 2.37); Sb has 6 O at 1.96–2.06 Å; P has 4 O at 1.48–1.63 Å.
By those neighbours, the Mg polyhedra share edges with one another and form isolated groups; no two Sb share an anion; no two P share an anion. All the bonds between cations and anions together form a three-dimensional network.
Volume 10.72 Å³/atom. Energy +29.6 meV/atom above DFT's lowest, where the learned potential had +33.7 above its own lowest of these.
On the final k-mesh, 3×4×4, the largest force is 0.039 eV/Å.
The gap is 3.02 eV, and the smallest direct one 3.07 eV.
The valence top lies at k = (-0.333, -0.250, 0.250) in the calculated cell's axes, and is 98% O p. Its inverse masses along x, y and z are 0.22, 0.15 and 0.14 per electron mass.
The conduction bottom lies at k = (0.000, 0.000, 0.000) in the calculated cell's axes, and is 37% O p, 36% Sb s, 17% O s and 3% P s. Its inverse masses along x, y and z are 1.01, 0.88 and 1.06 per electron mass.
The relaxation and the bands in r²SCAN+rVV10 took 1572 s on 16 CPU cores (AMD EPYC).
In our DFT code, on that code's own k-mesh, r²SCAN without rVV10 gives a gap of 3.06 eV and the hybrid with 34.4% exact exchange 6.30 eV. That share is 1/ε∞, with ε∞ = 2.91 from r²SCAN's linear response for F1-1, since this one's own ε∞ wasn't calculated. Adding the shift gives 6.26 eV.

S3, an ordered state, has 36 atoms in the cell that was calculated.
Its relaxation, from the learned potential's structure, with the volume in Å³/atom, the pressure in GPa, the largest force in eV/Å and the energy in meV/atom above the last step's:
12.109 +1.90 0.338 +1.50
12.132 +0.03 0.066 +0.08
12.163 -0.30 0.106 +0.55
12.160 -0.01 0.026 0.00
Relaxed:
C2/c; a 9.659, b 16.101, c 6.162, α 90.0, β 114.0, γ 90.0
Mg 8f 0.649 0.574 0.483
Sb 4e 0.000 0.715 0.250
P 4e 0.500 0.844 0.250
P 8f 0.818 0.884 0.009
O 8f 0.857 0.607 0.641
O 8f 0.579 0.608 0.123
O 8f 0.488 0.779 0.432
O 8f 0.652 0.875 0.827
O 8f 0.850 0.807 0.175
O 8f 0.836 0.960 0.163
Mg has 5 O at 1.92–2.20 Å; Sb has 6 O at 1.92–1.99 Å; P has 4 O at 1.49–1.58 Å.
By those neighbours, the Mg polyhedra share corners and edges with one another and form chains; no two Sb share an anion; no two P share an anion. All the bonds between cations and anions together form a three-dimensional network.

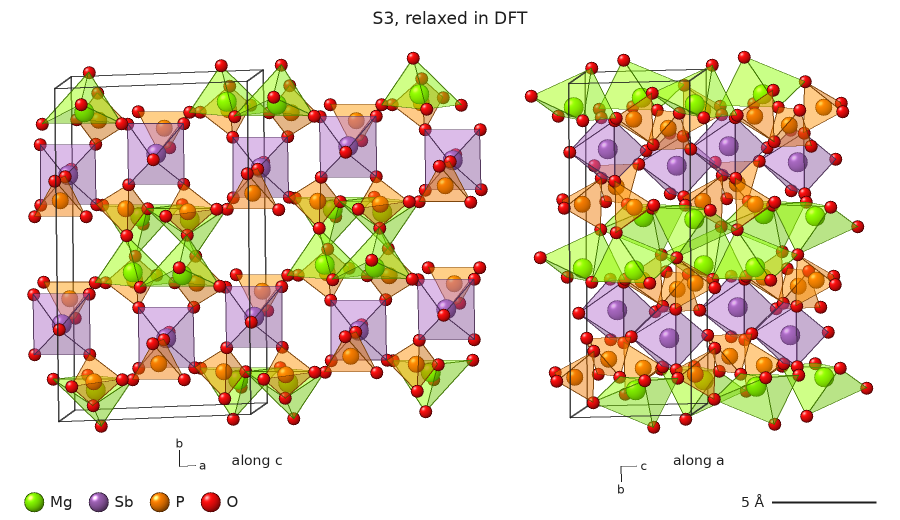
S3, relaxed in DFT, seen along c (left) and along a (right), with its conventional cell outlined. Polyhedra are drawn round Mg, Sb and P.

Volume 12.16 Å³/atom. Energy +9.9 meV/atom above DFT's lowest, where the learned potential had +0.5 above its own lowest of these.
On the final k-mesh, 4×3×3, the largest force is 0.025 eV/Å.
The gap is 4.01 eV, and the smallest direct one 4.03 eV.
The valence top lies at k = (0.250, 0.000, 0.000) in the calculated cell's axes, and is 98% O p. Its inverse masses along x, y and z are 0.16, 0.03 and 0.06 per electron mass.
The conduction bottom lies at k = (0.000, 0.000, 0.000) in the calculated cell's axes, and is 39% Sb s, 31% O p, 20% O s and 4% P s. Its inverse masses along x, y and z are 0.93, 0.78 and 1.96 per electron mass.
The relaxation and the bands in r²SCAN+rVV10 took 1881 s on 16 CPU cores (Intel(R) Xeon(R) Processor).
In our DFT code, on that code's own k-mesh, r²SCAN without rVV10 gives a gap of 4.06 eV and the hybrid with 34.4% exact exchange 7.41 eV. That share is 1/ε∞, with ε∞ = 2.91 from r²SCAN's linear response for F1-1, since this one's own ε∞ wasn't calculated. Adding the shift gives 7.36 eV.
The density of states per eV and atom, smeared by 0.1 eV, against the energy in eV from the valence top. An orbital's share counts only what lies in the atoms' spheres. Energies with no states are left out. Columns: total, O p, P p, Sb s, Sb p.
-8.0: 0.16 0.08 0.00 0.00 0.01
-7.8: 0.13 0.06 0.00 0.00 0.01
-7.6: 0.10 0.05 0.01 0.00 0.01
-7.4: 0.12 0.07 0.01 0.00 0.01
-7.2: 0.16 0.08 0.01 0.00 0.01
-7.0: 0.17 0.09 0.01 0.00 0.01
-6.8: 0.16 0.08 0.01 0.00 0.01
-6.6: 0.26 0.14 0.02 0.00 0.01
-6.4: 0.26 0.15 0.02 0.00 0.01
-6.2: 0.22 0.12 0.01 0.00 0.01
-6.0: 0.35 0.19 0.02 0.00 0.01
-5.8: 0.38 0.21 0.03 0.00 0.01
-5.6: 0.41 0.23 0.03 0.00 0.00
-5.4: 0.56 0.31 0.05 0.00 0.00
-5.2: 0.65 0.37 0.05 0.00 0.00
-5.0: 0.43 0.25 0.04 0.00 0.00
-4.8: 0.40 0.23 0.03 0.00 0.00
-4.6: 0.23 0.13 0.01 0.00 0.00
-4.4: 0.17 0.10 0.01 0.00 0.00
-4.2: 0.28 0.16 0.01 0.00 0.01
-4.0: 0.44 0.25 0.01 0.00 0.01
-3.8: 0.42 0.25 0.01 0.00 0.00
-3.6: 0.52 0.32 0.01 0.00 0.00
-3.4: 0.66 0.41 0.01 0.00 0.01
-3.2: 0.65 0.42 0.01 0.00 0.01
-3.0: 0.71 0.47 0.01 0.00 0.01
-2.8: 0.64 0.43 0.01 0.00 0.00
-2.6: 0.49 0.34 0.00 0.00 0.00
-2.4: 0.63 0.44 0.00 0.00 0.00
-2.2: 0.76 0.54 0.00 0.00 0.00
-2.0: 0.74 0.53 0.00 0.00 0.00
-1.8: 0.60 0.43 0.00 0.00 0.00
-1.6: 0.64 0.46 0.00 0.00 0.00
-1.4: 0.75 0.55 0.00 0.00 0.00
-1.2: 0.85 0.64 0.00 0.00 0.00
-1.0: 0.74 0.57 0.00 0.00 0.00
-0.8: 0.59 0.45 0.00 0.00 0.00
-0.6: 0.46 0.35 0.00 0.00 0.00
-0.4: 0.36 0.27 0.00 0.00 0.00
-0.2: 0.48 0.37 0.00 0.00 0.00
0.0: 0.61 0.47 0.00 0.00 0.00
0.2: 0.04 0.03 0.00 0.00 0.00
4.0: 0.02 0.01 0.00 0.01 0.00
4.2: 0.10 0.03 0.00 0.03 0.00
4.4: 0.06 0.02 0.00 0.02 0.00
4.6: 0.20 0.06 0.00 0.07 0.00
4.8: 0.05 0.02 0.00 0.02 0.00
5.0: 0.05 0.02 0.00 0.02 0.00
5.2: 0.08 0.03 0.00 0.03 0.00
6.8: 0.04 0.00 0.00 0.00 0.00
7.0: 0.04 0.00 0.00 0.00 0.00
7.2: 0.09 0.01 0.00 0.00 0.00
7.4: 0.05 0.01 0.00 0.00 0.00
7.6: 0.08 0.01 0.00 0.00 0.00
7.8: 0.12 0.01 0.00 0.00 0.01
8.0: 0.17 0.02 0.00 0.00 0.02
8.2: 0.20 0.03 0.01 0.00 0.03
8.4: 0.31 0.04 0.01 0.00 0.06
8.6: 0.27 0.03 0.01 0.00 0.04
8.8: 0.38 0.05 0.02 0.00 0.05
9.0: 0.40 0.05 0.02 0.00 0.05
9.2: 0.40 0.06 0.02 0.00 0.03
9.4: 0.42 0.07 0.02 0.00 0.03
9.6: 0.46 0.07 0.02 0.00 0.03
9.8: 0.52 0.09 0.02 0.00 0.03
10.0: 0.50 0.09 0.02 0.00 0.03
10.2: 0.45 0.08 0.02 0.00 0.02
10.4: 0.46 0.08 0.03 0.00 0.02
10.6: 0.43 0.08 0.02 0.00 0.02
10.8: 0.42 0.08 0.02 0.00 0.02
11.0: 0.42 0.08 0.02 0.00 0.02
11.2: 0.39 0.07 0.02 0.00 0.01
11.4: 0.34 0.07 0.02 0.00 0.01
11.6: 0.42 0.08 0.03 0.00 0.01
11.8: 0.53 0.10 0.04 0.00 0.01
12.0: 0.44 0.09 0.03 0.00 0.01
12.2: 0.45 0.09 0.03 0.00 0.01
12.4: 0.38 0.08 0.02 0.00 0.01
12.6: 0.33 0.07 0.02 0.00 0.01
12.8: 0.26 0.05 0.01 0.00 0.01
13.0: 0.26 0.05 0.01 0.00 0.01

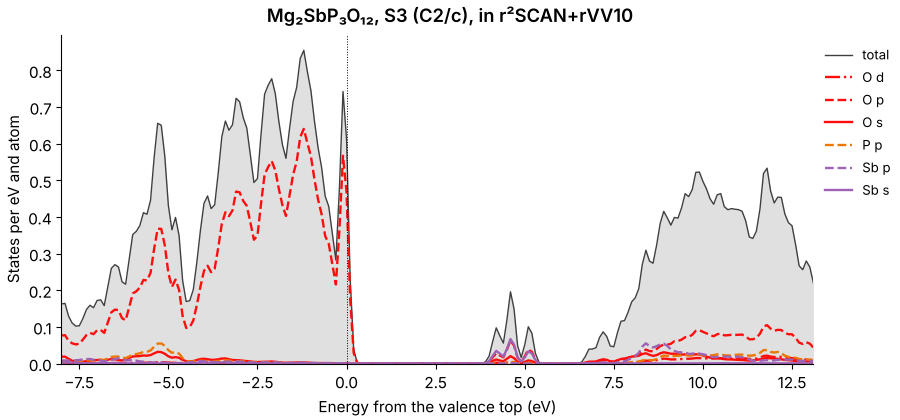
Density of states of S3, smeared by 0.1 eV. The gap on the k-mesh is 4.01 eV. The valence top has most weight on O p, and the conduction bottom on Sb s. No bands along a path were calculated for this cell of 36 atoms.

S4, an ordered state, has 36 atoms in the cell that was calculated.
Its relaxation, from the learned potential's structure, with the volume in Å³/atom, the pressure in GPa, the largest force in eV/Å and the energy in meV/atom above the last step's:
13.623 +1.83 0.341 +1.97
13.352 +2.73 0.353 +2.60
13.602 -0.04 0.066 +0.02
13.634 -0.12 0.084 +0.05
13.614 +0.01 0.065 +0.05
13.621 0.00 0.046 +0.03
13.613 -0.06 0.016 0.00
Relaxed:
P1; a 4.900, b 8.387, c 12.488, α 103.0, β 101.2, γ 90.0
Mg 0.027 0.596 0.595
Mg 0.160 0.960 0.594
Mg 0.559 0.029 0.392
Mg 0.427 0.393 0.392
Sb 0.544 0.496 0.994
Sb 0.038 0.995 0.992
P 0.018 0.228 0.442
P 0.610 0.875 0.135
P 0.974 0.610 0.850
P 0.569 0.762 0.545
P 0.114 0.381 0.136
P 0.467 0.116 0.850
O 0.293 0.880 0.088
O 0.229 0.157 0.371
O 0.785 0.109 0.894
O 0.736 0.252 0.371
O 0.766 0.001 0.090
O 0.820 0.488 0.898
O 0.159 0.394 0.510
O 0.915 0.557 0.726
O 0.712 0.705 0.086
O 0.666 0.906 0.258
O 0.876 0.785 0.893
O 0.945 0.106 0.510
O 0.795 0.384 0.093
O 0.642 0.596 0.477
O 0.292 0.611 0.897
O 0.357 0.738 0.615
O 0.263 0.502 0.086
O 0.313 0.991 0.895
O 0.429 0.883 0.477
O 0.400 0.087 0.726
O 0.204 0.204 0.090
O 0.186 0.431 0.260
O 0.374 0.288 0.902
O 0.850 0.833 0.616
Mg has 5 O at 1.92–2.16 Å; Sb has 6 O at 1.95–1.97 Å; P has 4 O at 1.48–1.56 Å.
By those neighbours, the Mg polyhedra share corners and edges with one another and form sheets; no two Sb share an anion; no two P share an anion. All the bonds between cations and anions together form a three-dimensional network.

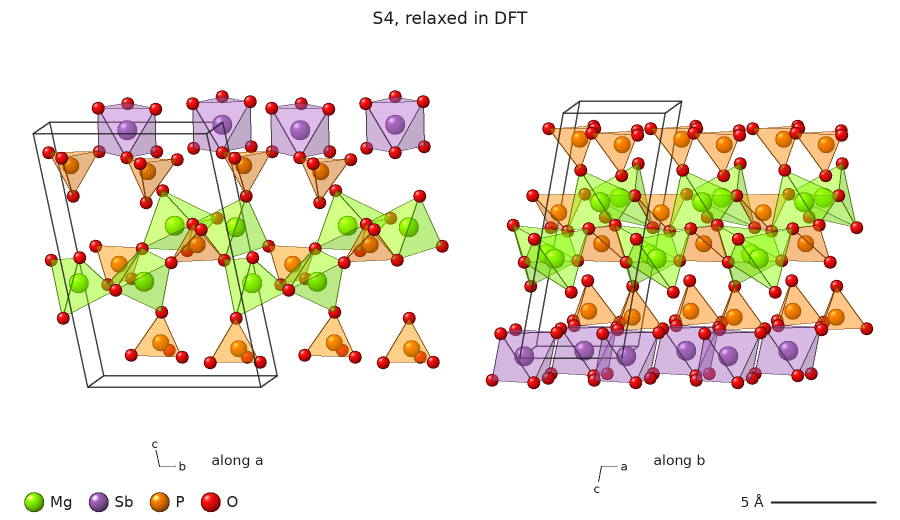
S4, relaxed in DFT, seen along a (left) and along b (right), with its conventional cell outlined. Polyhedra are drawn round Mg, Sb and P.

Volume 13.61 Å³/atom. Energy +17.0 meV/atom above DFT's lowest, where the learned potential had +2.2 above its own lowest of these.
On the final k-mesh, 5×3×2, the largest force is 0.018 eV/Å.
The gap is 3.82 eV, and direct.
The valence top lies at k = (0.000, 0.000, 0.000) in the calculated cell's axes, and is 98% O p. Its inverse masses along x, y and z are 0.36, 0.22 and 0.03 per electron mass.
The conduction bottom lies at k = (0.000, 0.000, 0.000) in the calculated cell's axes, and is 38% Sb s, 36% O p, 19% O s and 5% P s. Its inverse masses along x, y and z are 0.88, 0.84 and 0.33 per electron mass.
The relaxation and the bands in r²SCAN+rVV10 took 3021 s on 16 CPU cores (Intel(R) Xeon(R) Processor).
In our DFT code, on that code's own k-mesh, r²SCAN without rVV10 gives a gap of 3.86 eV and the hybrid with 34.4% exact exchange 7.11 eV. That share is 1/ε∞, with ε∞ = 2.91 from r²SCAN's linear response for F1-1, since this one's own ε∞ wasn't calculated. Adding the shift gives 7.08 eV.
The density of states per eV and atom, smeared by 0.1 eV, against the energy in eV from the valence top. An orbital's share counts only what lies in the atoms' spheres. Energies with no states are left out. Columns: total, O p, P p, Sb s, Sb p.
-8.0: 0.17 0.08 0.01 0.00 0.01
-7.8: 0.08 0.04 0.00 0.00 0.01
-7.6: 0.21 0.10 0.01 0.00 0.01
-7.4: 0.33 0.17 0.02 0.00 0.03
-7.2: 0.44 0.23 0.02 0.00 0.03
-7.0: 0.16 0.07 0.00 0.00 0.01
-6.8: 0.13 0.07 0.01 0.00 0.01
-6.6: 0.15 0.09 0.01 0.00 0.01
-6.4: 0.09 0.05 0.01 0.00 0.00
-6.2: 0.10 0.06 0.01 0.00 0.00
-6.0: 0.19 0.11 0.02 0.00 0.00
-5.8: 0.37 0.22 0.03 0.00 0.00
-5.6: 0.20 0.11 0.02 0.00 0.00
-5.4: 0.48 0.27 0.04 0.00 0.00
-5.2: 0.67 0.38 0.06 0.00 0.00
-5.0: 0.66 0.38 0.06 0.00 0.00
-4.8: 0.30 0.17 0.03 0.00 0.00
-4.6: 0.23 0.13 0.02 0.00 0.00
-4.4: 0.27 0.15 0.02 0.00 0.00
-4.2: 0.55 0.31 0.01 0.01 0.01
-4.0: 0.44 0.26 0.01 0.00 0.01
-3.8: 0.39 0.24 0.01 0.00 0.01
-3.6: 0.27 0.17 0.00 0.00 0.00
-3.4: 0.26 0.16 0.00 0.00 0.00
-3.2: 0.51 0.32 0.01 0.00 0.00
-3.0: 0.68 0.44 0.01 0.00 0.00
-2.8: 0.75 0.49 0.00 0.00 0.00
-2.6: 0.91 0.62 0.00 0.00 0.00
-2.4: 0.92 0.63 0.00 0.00 0.00
-2.2: 0.94 0.65 0.00 0.00 0.00
-2.0: 0.78 0.55 0.00 0.00 0.00
-1.8: 0.70 0.50 0.00 0.00 0.00
-1.6: 0.71 0.51 0.00 0.00 0.00
-1.4: 0.45 0.34 0.00 0.00 0.00
-1.2: 0.32 0.24 0.00 0.00 0.00
-1.0: 0.66 0.48 0.00 0.00 0.00
-0.8: 0.99 0.74 0.00 0.00 0.00
-0.6: 0.86 0.65 0.00 0.00 0.00
-0.4: 0.65 0.50 0.00 0.00 0.00
-0.2: 0.49 0.37 0.00 0.00 0.00
0.0: 0.13 0.10 0.00 0.00 0.00
3.8: 0.03 0.01 0.00 0.01 0.00
4.0: 0.13 0.04 0.00 0.04 0.00
4.2: 0.12 0.04 0.00 0.04 0.00
4.4: 0.17 0.06 0.01 0.06 0.00
4.6: 0.10 0.03 0.00 0.03 0.00
6.2: 0.01 0.00 0.00 0.00 0.00
6.4: 0.02 0.00 0.00 0.00 0.00
6.6: 0.06 0.00 0.00 0.00 0.00
6.8: 0.05 0.00 0.00 0.00 0.00
7.0: 0.03 0.00 0.00 0.00 0.00
7.2: 0.01 0.00 0.00 0.00 0.00
7.4: 0.07 0.01 0.00 0.00 0.00
7.6: 0.13 0.01 0.00 0.00 0.01
7.8: 0.10 0.01 0.00 0.00 0.01
8.0: 0.21 0.02 0.00 0.00 0.03
8.2: 0.26 0.03 0.01 0.00 0.04
8.4: 0.33 0.04 0.01 0.00 0.06
8.6: 0.33 0.04 0.01 0.00 0.07
8.8: 0.30 0.04 0.02 0.00 0.07
9.0: 0.34 0.04 0.02 0.00 0.06
9.2: 0.35 0.04 0.01 0.00 0.05
9.4: 0.37 0.04 0.01 0.00 0.03
9.6: 0.37 0.05 0.01 0.00 0.02
9.8: 0.29 0.04 0.01 0.00 0.01
10.0: 0.37 0.05 0.02 0.00 0.01
10.2: 0.42 0.07 0.02 0.00 0.01
10.4: 0.46 0.07 0.03 0.00 0.01
10.6: 0.53 0.09 0.03 0.00 0.01
10.8: 0.62 0.11 0.04 0.00 0.01
11.0: 0.62 0.11 0.04 0.00 0.01
11.2: 0.58 0.11 0.04 0.00 0.01
11.4: 0.50 0.10 0.03 0.00 0.01
11.6: 0.42 0.08 0.03 0.00 0.01
11.8: 0.47 0.09 0.03 0.00 0.01
12.0: 0.50 0.10 0.03 0.00 0.01
12.2: 0.48 0.09 0.03 0.00 0.01
12.4: 0.35 0.07 0.02 0.00 0.01
12.6: 0.28 0.06 0.01 0.00 0.01
12.8: 0.33 0.06 0.01 0.00 0.01

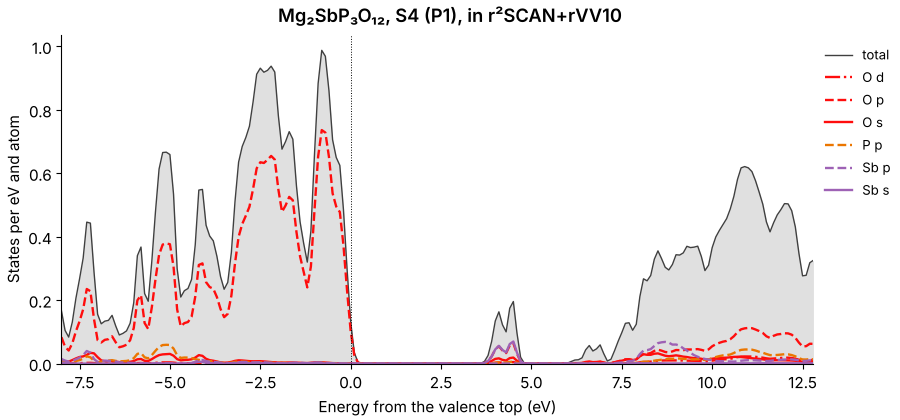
Density of states of S4, smeared by 0.1 eV. The gap on the k-mesh is 3.82 eV. The valence top has most weight on O p, and the conduction bottom on Sb s. No bands along a path were calculated for this cell of 36 atoms.

S57, an ordered state, has 36 atoms in the cell that was calculated.
Its relaxation, from the learned potential's structure, with the volume in Å³/atom, the pressure in GPa, the largest force in eV/Å and the energy in meV/atom above the last step's:
12.108 +2.05 0.371 +1.78
12.181 0.00 0.046 +0.11
12.188 -0.32 0.066 +0.38
12.184 +0.05 0.019 0.00
Relaxed:
R32; a 8.582, b 8.582, c 20.629, α 90.0, β 90.0, γ 120.0
Mg 6c 0.333 0.667 0.924
Mg 6c 0.333 0.667 0.061
Sb 6c 0.333 0.667 0.559
P 9d 0.966 0.333 0.333
P 9e 0.626 0.959 0.167
O 18f 0.311 0.832 0.989
O 18f 0.540 0.870 0.229
O 18f 0.868 0.351 0.273
O 18f 0.661 0.160 0.160
Mg has 6 O at 1.98–2.27 Å; Sb has 6 O at 1.92–1.99 Å; P has 4 O at 1.48–1.60 Å.
By those neighbours, the Mg polyhedra share faces with one another and form isolated groups; no two Sb share an anion; no two P share an anion. All the bonds between cations and anions together form a three-dimensional network.

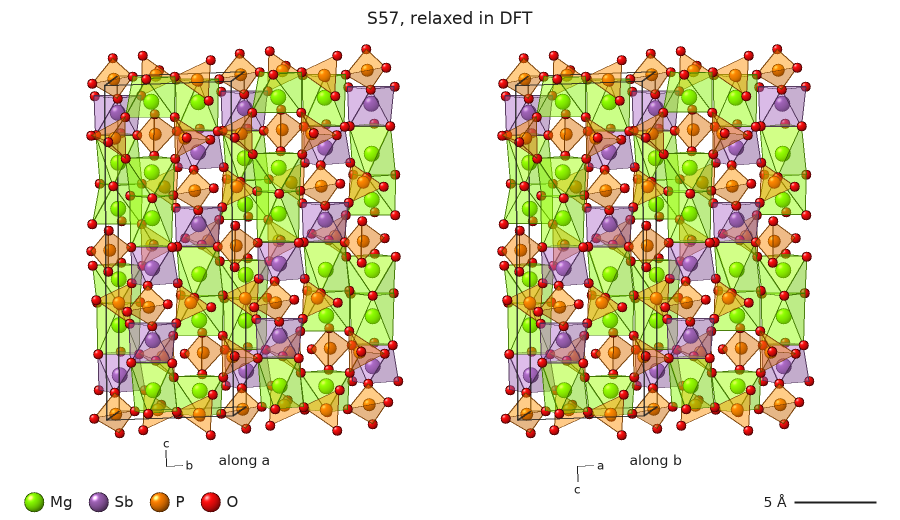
S57, relaxed in DFT, seen along a (left) and along b (right), with its conventional cell outlined. Polyhedra are drawn round Mg, Sb and P.

Volume 12.18 Å³/atom. Energy +22.7 meV/atom above DFT's lowest, where the learned potential had +12.9 above its own lowest of these.
On the final k-mesh, 4×4×4, the largest force is 0.022 eV/Å.
The gap is 3.70 eV, and the smallest direct one 3.71 eV.
The valence top lies at k = (0.500, 0.500, 0.500) in the calculated cell's axes, and is 100% O p. Its inverse masses along x, y and z are 0.62, 0.62 and 0.02 per electron mass.
The conduction bottom lies at k = (0.000, 0.000, 0.000) in the calculated cell's axes, and is 38% Sb s, 29% O p, 21% O s and 6% P s. Its inverse masses along x, y and z are 1.11, 1.11 and 1.10 per electron mass.
The relaxation and the bands in r²SCAN+rVV10 took 1640 s on 16 CPU cores (AMD EPYC).
In our DFT code, on that code's own k-mesh, r²SCAN without rVV10 gives a gap of 3.76 eV and the hybrid with 34.4% exact exchange 7.09 eV. That share is 1/ε∞, with ε∞ = 2.91 from r²SCAN's linear response for F1-1, since this one's own ε∞ wasn't calculated. Adding the shift gives 7.03 eV.
The density of states per eV and atom, smeared by 0.1 eV, against the energy in eV from the valence top. An orbital's share counts only what lies in the atoms' spheres. Energies with no states are left out. Columns: total, O p, P p, Sb s, Sb p.
-8.0: 0.08 0.04 0.00 0.00 0.01
-7.8: 0.10 0.05 0.01 0.00 0.01
-7.6: 0.22 0.12 0.01 0.00 0.02
-7.4: 0.17 0.09 0.01 0.00 0.01
-7.2: 0.13 0.07 0.01 0.00 0.01
-7.0: 0.17 0.09 0.01 0.00 0.01
-6.8: 0.19 0.10 0.01 0.00 0.01
-6.6: 0.22 0.12 0.02 0.00 0.01
-6.4: 0.27 0.15 0.02 0.00 0.00
-6.2: 0.15 0.08 0.01 0.00 0.00
-6.0: 0.12 0.07 0.01 0.00 0.00
-5.8: 0.32 0.18 0.02 0.00 0.00
-5.6: 0.31 0.18 0.02 0.00 0.00
-5.4: 0.48 0.27 0.04 0.00 0.00
-5.2: 0.58 0.33 0.04 0.00 0.00
-5.0: 0.88 0.50 0.07 0.00 0.00
-4.8: 0.64 0.36 0.04 0.00 0.01
-4.6: 0.07 0.04 0.00 0.00 0.00
-4.4: 0.18 0.11 0.01 0.00 0.00
-4.2: 0.28 0.17 0.01 0.00 0.00
-4.0: 0.47 0.28 0.01 0.00 0.01
-3.8: 0.62 0.39 0.01 0.00 0.01
-3.6: 0.48 0.31 0.01 0.00 0.00
-3.4: 0.35 0.23 0.00 0.00 0.00
-3.2: 0.68 0.45 0.00 0.00 0.00
-3.0: 0.65 0.43 0.00 0.00 0.00
-2.8: 0.66 0.44 0.00 0.00 0.00
-2.6: 0.67 0.46 0.00 0.00 0.00
-2.4: 0.72 0.50 0.00 0.00 0.00
-2.2: 0.76 0.54 0.01 0.00 0.00
-2.0: 0.82 0.58 0.01 0.00 0.00
-1.8: 0.65 0.45 0.00 0.00 0.00
-1.6: 0.43 0.31 0.00 0.00 0.00
-1.4: 0.36 0.27 0.00 0.00 0.00
-1.2: 0.49 0.37 0.00 0.00 0.00
-1.0: 0.60 0.45 0.00 0.00 0.00
-0.8: 0.78 0.58 0.00 0.00 0.00
-0.6: 0.95 0.71 0.00 0.00 0.00
-0.4: 0.59 0.45 0.00 0.00 0.00
-0.2: 0.64 0.49 0.00 0.00 0.00
0.0: 0.18 0.14 0.00 0.00 0.00
3.8: 0.04 0.01 0.00 0.01 0.00
4.0: 0.16 0.05 0.00 0.05 0.00
4.2: 0.26 0.09 0.01 0.09 0.00
4.4: 0.10 0.03 0.00 0.03 0.00
6.8: 0.02 0.00 0.00 0.00 0.00
7.0: 0.06 0.01 0.00 0.00 0.00
7.2: 0.11 0.01 0.00 0.00 0.01
7.4: 0.07 0.01 0.00 0.00 0.00
7.6: 0.17 0.02 0.00 0.00 0.02
7.8: 0.27 0.03 0.01 0.00 0.04
8.0: 0.20 0.03 0.00 0.00 0.03
8.2: 0.17 0.02 0.00 0.00 0.03
8.4: 0.24 0.03 0.01 0.00 0.05
8.6: 0.27 0.03 0.01 0.00 0.04
8.8: 0.33 0.04 0.01 0.00 0.06
9.0: 0.43 0.07 0.02 0.00 0.07
9.2: 0.37 0.06 0.02 0.00 0.04
9.4: 0.36 0.06 0.01 0.00 0.03
9.6: 0.32 0.05 0.01 0.00 0.02
9.8: 0.36 0.05 0.01 0.00 0.01
10.0: 0.43 0.07 0.02 0.00 0.01
10.2: 0.52 0.09 0.03 0.00 0.01
10.4: 0.50 0.09 0.03 0.00 0.01
10.6: 0.41 0.07 0.03 0.00 0.01
10.8: 0.49 0.09 0.03 0.00 0.01
11.0: 0.54 0.10 0.03 0.00 0.01
11.2: 0.62 0.11 0.04 0.00 0.01
11.4: 0.60 0.11 0.04 0.00 0.01
11.6: 0.57 0.10 0.04 0.00 0.01
11.8: 0.59 0.11 0.05 0.00 0.01
12.0: 0.46 0.09 0.03 0.00 0.01
12.2: 0.38 0.07 0.03 0.00 0.01
12.4: 0.25 0.05 0.01 0.00 0.01
12.6: 0.25 0.05 0.01 0.00 0.01
12.8: 0.21 0.04 0.01 0.00 0.01

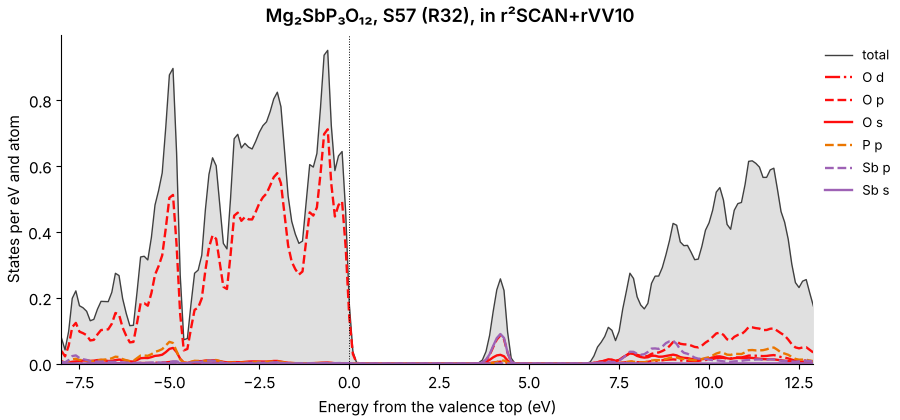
Density of states of S57, smeared by 0.1 eV. The gap on the k-mesh is 3.70 eV. The valence top has most weight on O p, and the conduction bottom on Sb s. No bands along a path were calculated for this cell of 36 atoms.

S7, an ordered state, has 36 atoms in the cell that was calculated.
Its relaxation, from the learned potential's structure, with the volume in Å³/atom, the pressure in GPa, the largest force in eV/Å and the energy in meV/atom above the last step's:
13.814 +1.85 0.375 +1.92
13.540 +2.75 0.386 +2.61
13.807 -0.10 0.056 +0.06
13.794 -0.01 0.028 0.00
Relaxed:
P21; a 8.324, b 5.080, c 11.764, α 90.0, β 93.3, γ 90.0
Mg 2a 0.420 0.071 0.401
Mg 2a 0.058 0.168 0.368
Sb 2a 0.747 0.934 0.996
P 2a 0.758 0.141 0.547
P 2a 0.903 0.448 0.132
P 2a 0.411 0.921 0.138
O 2a 0.525 0.911 0.038
O 2a 0.027 0.885 0.753
O 2a 0.594 0.241 0.494
O 2a 0.229 0.749 0.909
O 2a 0.735 0.870 0.603
O 2a 0.886 0.107 0.462
O 2a 0.818 0.721 0.130
O 2a 0.675 0.148 0.863
O 2a 0.803 0.358 0.635
O 2a 0.724 0.624 0.897
O 2a 0.027 0.460 0.039
O 2a 0.507 0.480 0.750
Mg has 4 or 5 O at 1.89–2.17 Å; Sb has 6 O at 1.95–1.98 Å; P has 4 O at 1.48–1.56 Å.
By those neighbours, the Mg polyhedra share corners and edges with one another and form chains; no two Sb share an anion; no two P share an anion. All the bonds between cations and anions together form a three-dimensional network.

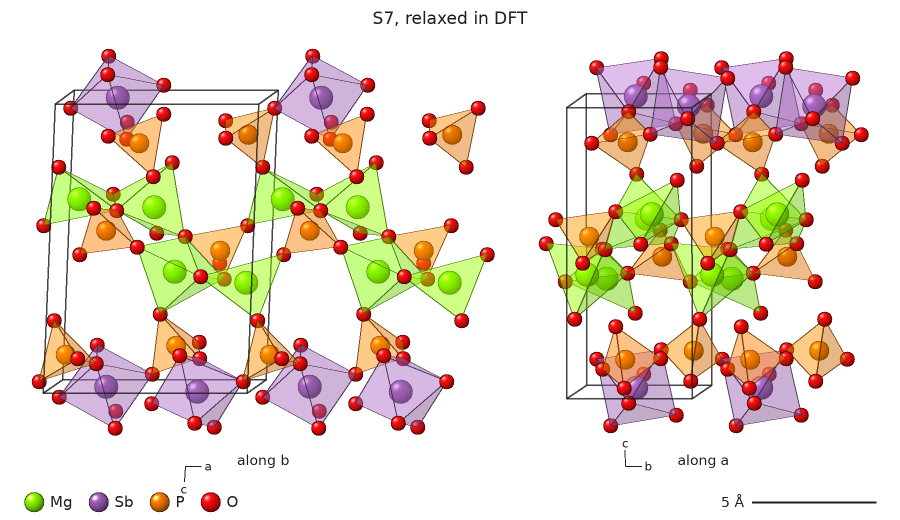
S7, relaxed in DFT, seen along b (left) and along a (right), with its conventional cell outlined. Polyhedra are drawn round Mg, Sb and P.

Volume 13.79 Å³/atom. Energy +22.2 meV/atom above DFT's lowest, where the learned potential had +5.0 above its own lowest of these.
On the final k-mesh, 5×3×2, the largest force is 0.027 eV/Å.
The gap is 3.61 eV, and the smallest direct one 3.63 eV.
The valence top lies at k = (0.000, 0.333, 0.500) in the calculated cell's axes, and is 99% O p. Its inverse masses along x, y and z are 0.06, 0.45 and 0.01 per electron mass.
The conduction bottom lies at k = (0.000, 0.000, 0.000) in the calculated cell's axes, and is 37% Sb s, 35% O p, 19% O s and 5% P s. Its inverse masses along x, y and z are 0.72, 1.43 and 0.27 per electron mass.
The relaxation and the bands in r²SCAN+rVV10 took 1751 s on 16 CPU cores (AMD EPYC).
In our DFT code, on that code's own k-mesh, r²SCAN without rVV10 gives a gap of 3.64 eV and the hybrid with 34.4% exact exchange 6.91 eV. That share is 1/ε∞, with ε∞ = 2.91 from r²SCAN's linear response for F1-1, since this one's own ε∞ wasn't calculated. Adding the shift gives 6.88 eV.
The density of states per eV and atom, smeared by 0.1 eV, against the energy in eV from the valence top. An orbital's share counts only what lies in the atoms' spheres. Energies with no states are left out. Columns: total, O p, Sb s, Sb p.
-8.0: 0.08 0.04 0.00 0.01
-7.8: 0.14 0.07 0.00 0.01
-7.6: 0.32 0.16 0.00 0.02
-7.4: 0.38 0.20 0.00 0.03
-7.2: 0.24 0.12 0.00 0.01
-7.0: 0.18 0.10 0.00 0.01
-6.8: 0.16 0.09 0.00 0.01
-6.6: 0.10 0.06 0.00 0.00
-6.4: 0.13 0.07 0.00 0.00
-6.2: 0.22 0.13 0.00 0.00
-6.0: 0.28 0.16 0.00 0.00
-5.8: 0.39 0.22 0.00 0.00
-5.6: 0.47 0.26 0.00 0.00
-5.4: 0.48 0.27 0.00 0.00
-5.2: 0.49 0.28 0.00 0.00
-5.0: 0.36 0.21 0.00 0.00
-4.8: 0.45 0.26 0.00 0.00
-4.6: 0.50 0.29 0.00 0.01
-4.4: 0.47 0.27 0.00 0.01
-4.2: 0.29 0.17 0.00 0.01
-4.0: 0.17 0.10 0.00 0.00
-3.8: 0.22 0.14 0.00 0.00
-3.6: 0.37 0.24 0.00 0.01
-3.4: 0.56 0.36 0.00 0.01
-3.2: 0.68 0.43 0.00 0.00
-3.0: 0.82 0.54 0.00 0.00
-2.8: 0.89 0.60 0.00 0.00
-2.6: 0.80 0.55 0.00 0.00
-2.4: 0.78 0.55 0.00 0.00
-2.2: 0.70 0.49 0.00 0.00
-2.0: 0.41 0.28 0.00 0.00
-1.8: 0.93 0.66 0.00 0.00
-1.6: 0.72 0.53 0.00 0.00
-1.4: 0.74 0.55 0.00 0.01
-1.2: 0.80 0.60 0.00 0.00
-1.0: 0.78 0.59 0.00 0.00
-0.8: 0.47 0.36 0.00 0.00
-0.6: 0.25 0.19 0.00 0.00
-0.4: 0.48 0.37 0.00 0.00
-0.2: 0.51 0.39 0.00 0.00
0.0: 0.17 0.13 0.00 0.00
0.2: 0.01 0.01 0.00 0.00
3.6: 0.02 0.01 0.01 0.00
3.8: 0.08 0.03 0.03 0.00
4.0: 0.16 0.05 0.06 0.00
4.2: 0.08 0.03 0.03 0.00
4.4: 0.17 0.06 0.06 0.00
4.6: 0.03 0.01 0.01 0.00
6.0: 0.01 0.00 0.00 0.00
6.2: 0.02 0.00 0.00 0.00
6.4: 0.06 0.00 0.00 0.00
6.6: 0.05 0.00 0.00 0.00
6.8: 0.03 0.00 0.00 0.00
7.0: 0.01 0.00 0.00 0.00
7.2: 0.09 0.01 0.00 0.00
7.4: 0.18 0.02 0.00 0.01
7.6: 0.14 0.01 0.00 0.01
7.8: 0.17 0.02 0.00 0.02
8.0: 0.22 0.02 0.00 0.03
8.2: 0.34 0.04 0.00 0.05
8.4: 0.34 0.04 0.00 0.05
8.6: 0.41 0.05 0.00 0.06
8.8: 0.44 0.06 0.00 0.07
9.0: 0.37 0.05 0.00 0.05
9.2: 0.36 0.05 0.00 0.05
9.4: 0.22 0.03 0.00 0.02
9.6: 0.34 0.05 0.00 0.01
9.8: 0.43 0.06 0.00 0.01
10.0: 0.45 0.07 0.00 0.01
10.2: 0.49 0.08 0.00 0.01
10.4: 0.50 0.08 0.00 0.01
10.6: 0.50 0.08 0.00 0.01
10.8: 0.52 0.09 0.00 0.01
11.0: 0.47 0.08 0.00 0.01
11.2: 0.43 0.08 0.00 0.01
11.4: 0.44 0.08 0.00 0.01
11.6: 0.53 0.10 0.00 0.01
11.8: 0.59 0.11 0.00 0.01
12.0: 0.48 0.09 0.00 0.01
12.2: 0.35 0.07 0.00 0.01
12.4: 0.29 0.05 0.00 0.01

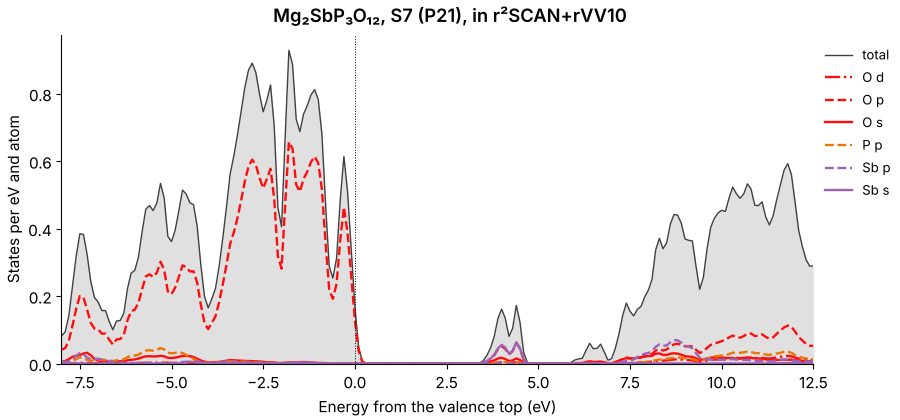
Density of states of S7, smeared by 0.1 eV. The gap on the k-mesh is 3.61 eV. The valence top has most weight on O p, and the conduction bottom on Sb s. No bands along a path were calculated for this cell of 36 atoms.
